# The electronic structure of MgHg2B12O21, state by state

The nominal charges in MgHg2B12O21 are Mg +2, Hg +2, B +3 and O -2. A search with a learned interatomic potential found its low states, of which a few were chosen to stand for the rest. The states were relaxed in DFT (VASP 6.6.1, r²SCAN+rVV10, PAW, a cutoff of 600 eV, no spin-orbit coupling and no U), keeping their symmetry. They were picked by the potential's energies, as the lowest states of the close polymorphs and of some unlike ones, with samples of the orderings, so some low states are left out. The relaxations used a coarser k-mesh than the final energies and bands. A structure is given by its space group, its conventional cell in Å and degrees, and one atom of each site, with its Wyckoff position and fractional coordinates. Wave vectors and meshes refer to the primitive cell that was calculated, which isn't always the one printed. An atom's neighbours are those within 1.2 times the distance of its nearest, with each distance scaled by the two atoms' covalent radii, and any within the sum of those radii.

F1-1, one ordering of polymorph F1, has 36 atoms in the cell that was calculated.
Its relaxation, from the learned potential's structure, with the volume in Å³/atom, the pressure in GPa, the largest force in eV/Å and the energy in meV/atom above the last step's:
10.654 +0.85 0.310 +1.10
10.470 +1.44 0.316 +1.25
10.549 +0.39 0.084 +0.12
10.648 -0.75 0.231 +0.49
10.570 -0.04 0.024 0.00
Relaxed:
P1; a 5.728, b 8.192, c 9.130, α 114.7, β 94.4, γ 98.4
Mg 0.621 0.368 0.335
Hg 0.602 0.053 0.850
Hg 0.184 0.586 0.556
B 0.248 0.990 0.091
B 0.748 0.731 0.663
B 0.562 0.012 0.287
B 0.025 0.973 0.637
B 0.013 0.670 0.012
B 0.098 0.272 0.210
B 0.664 0.444 0.856
B 0.842 0.467 0.124
B 0.881 0.170 0.525
B 0.301 0.863 0.416
B 0.587 0.710 0.268
B 0.259 0.275 0.698
O 0.937 0.883 0.733
O 0.483 0.071 0.160
O 0.274 0.359 0.335
O 0.531 0.768 0.717
O 0.082 0.307 0.608
O 0.430 0.727 0.378
O 0.468 0.399 0.744
O 0.656 0.544 0.212
O 0.187 0.805 0.020
O 0.083 0.095 0.091
O 0.655 0.845 0.222
O 0.223 0.132 0.737
O 0.829 0.036 0.574
O 0.356 0.002 0.374
O 0.035 0.593 0.117
O 0.709 0.343 0.942
O 0.822 0.599 0.887
O 0.900 0.347 0.193
O 0.747 0.175 0.399
O 0.121 0.844 0.501
O 0.776 0.569 0.549
Mg has 6 O at 1.98–2.26 Å; Hg has 2 or 5 O at 2.09–2.52 Å (uncounted ones from 2.57); B has 3 or 4 O at 1.33–1.59 Å.
By those neighbours, no two Mg share an anion; the Hg polyhedra share corners with one another and form isolated groups; the B polyhedra share corners with one another and form a three-dimensional network. All the bonds between cations and anions together form a three-dimensional network.

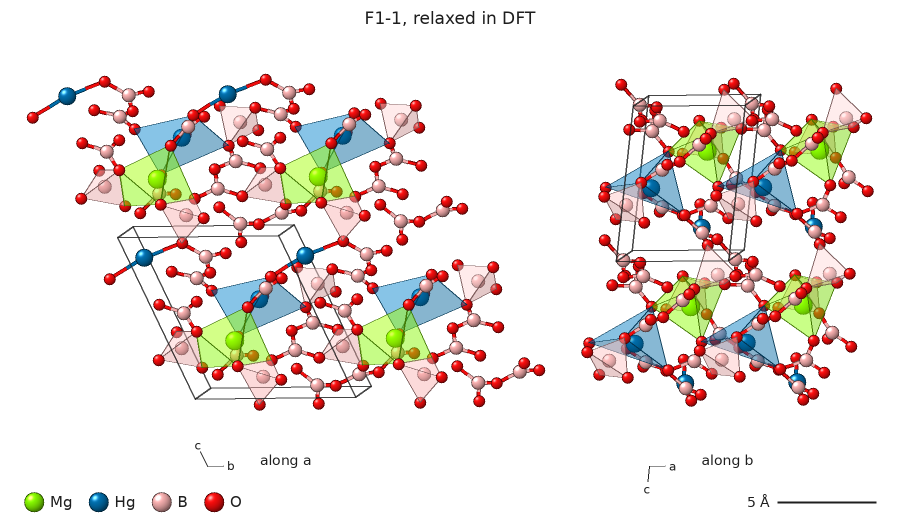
F1-1, relaxed in DFT, seen along a (left) and along b (right), with its conventional cell outlined. Polyhedra are drawn round Mg, Hg and B where four to nine neighbours enclose it.

Volume 10.57 Å³/atom. Energy +1.4 meV/atom above DFT's lowest, where the learned potential had 0.0 above its own lowest of these.
On the final k-mesh, 4×3×3, the largest force is 0.023 eV/Å.
The gap is 2.74 eV, and direct.
The valence top lies at k = (0.000, 0.000, 0.000) in the calculated cell's axes, and is 78% O p, 16% Hg d and 3% Hg s. Its inverse masses along x, y and z are 0.30, 0.21 and 0.08 per electron mass.
The conduction bottom lies at k = (0.000, 0.000, 0.000) in the calculated cell's axes, and is 46% Hg s, 26% O p, 15% O s and 6% Hg d. Its inverse masses along x, y and z are 1.28, 1.25 and 0.97 per electron mass.
The relaxation and the bands in r²SCAN+rVV10 took 3413 s on 16 CPU cores (AMD EPYC).
In our DFT code, on that code's own k-mesh, r²SCAN without rVV10 gives a gap of 2.78 eV and the hybrid with 32.4% exact exchange 5.69 eV. That share is 1/ε∞, with ε∞ = 3.08 from r²SCAN's linear response for F2-1, since this one's own ε∞ wasn't calculated. Adding the shift gives 5.65 eV.
The bands nearest the valence top, in eV from it:
Γ: -1.18 -1.08 -0.98 -0.88 -0.77 -0.63 -0.48 0.00 2.74 4.44 6.36 6.48 7.02 7.21 7.24 7.82
X: -1.13 -1.10 -1.03 -0.95 -0.83 -0.49 -0.45 -0.24 3.46 4.18 6.03 6.80 6.98 7.42 7.74 7.87
Y: -1.14 -1.06 -0.97 -0.92 -0.78 -0.63 -0.49 -0.02 2.98 4.25 6.42 6.56 6.73 7.14 7.27 7.83
Z: -1.11 -1.07 -1.00 -0.87 -0.79 -0.70 -0.48 -0.07 3.17 4.13 6.44 6.68 6.93 7.14 7.18 7.68
R_2: -1.15 -1.11 -1.00 -0.91 -0.89 -0.49 -0.46 -0.26 3.51 4.18 6.01 6.88 7.15 7.22 7.59 7.76
T_2: -1.11 -1.05 -1.00 -0.88 -0.77 -0.65 -0.52 -0.05 3.06 4.28 6.24 6.62 6.83 7.13 7.18 7.87
U_2: -1.12 -1.05 -1.01 -0.96 -0.90 -0.56 -0.44 -0.22 3.49 4.22 6.03 6.83 7.00 7.27 7.67 7.81
V_2: -1.10 -1.10 -1.01 -0.97 -0.79 -0.52 -0.48 -0.20 3.46 4.22 6.04 6.72 7.06 7.22 7.62 7.90
0.2 of the way from Γ to X: -1.18 -1.07 -1.00 -0.90 -0.76 -0.62 -0.48 -0.01 2.80 4.43 6.36 6.46 7.06 7.19 7.30 7.83
0.4 of the way from Γ to X: -1.17 -1.06 -1.03 -0.92 -0.77 -0.61 -0.46 -0.05 2.96 4.38 6.27 6.52 7.07 7.25 7.42 7.80
0.6 of the way from Γ to X: -1.15 -1.06 -1.03 -0.95 -0.80 -0.57 -0.45 -0.12 3.17 4.31 6.15 6.64 7.03 7.37 7.56 7.74
0.8 of the way from Γ to X: -1.14 -1.08 -1.03 -0.96 -0.82 -0.53 -0.44 -0.20 3.37 4.22 6.06 6.75 7.00 7.42 7.67 7.80
0.2 of the way from Y to Γ: -1.14 -1.06 -0.97 -0.92 -0.78 -0.63 -0.49 -0.02 2.96 4.27 6.41 6.54 6.78 7.14 7.26 7.83
0.4 of the way from Y to Γ: -1.15 -1.06 -0.98 -0.91 -0.78 -0.63 -0.49 -0.01 2.89 4.32 6.40 6.51 6.87 7.14 7.25 7.81
0.6 of the way from Y to Γ: -1.16 -1.07 -0.98 -0.89 -0.77 -0.63 -0.48 -0.01 2.82 4.38 6.38 6.49 6.96 7.16 7.25 7.80
0.8 of the way from Y to Γ: -1.18 -1.08 -0.98 -0.88 -0.77 -0.63 -0.48 0.00 2.76 4.43 6.36 6.48 7.01 7.20 7.24 7.81
0.2 of the way from Γ to Z: -1.17 -1.08 -0.98 -0.89 -0.77 -0.64 -0.48 -0.01 2.78 4.42 6.37 6.49 7.03 7.20 7.23 7.81
0.4 of the way from Γ to Z: -1.14 -1.07 -0.97 -0.90 -0.77 -0.66 -0.48 -0.02 2.88 4.34 6.40 6.52 7.04 7.16 7.20 7.78
0.6 of the way from Γ to Z: -1.11 -1.07 -0.97 -0.91 -0.77 -0.69 -0.48 -0.04 3.00 4.25 6.42 6.58 7.02 7.13 7.19 7.74
0.8 of the way from Γ to Z: -1.11 -1.07 -0.99 -0.89 -0.78 -0.70 -0.48 -0.06 3.12 4.17 6.44 6.64 6.96 7.13 7.18 7.70
0.2 of the way from R_2 to Γ: -1.14 -1.09 -1.01 -0.92 -0.86 -0.53 -0.47 -0.21 3.45 4.20 6.04 6.79 7.13 7.24 7.56 7.74
0.4 of the way from R_2 to Γ: -1.16 -1.06 -0.99 -0.95 -0.81 -0.61 -0.48 -0.13 3.27 4.26 6.13 6.61 7.11 7.21 7.52 7.75
0.6 of the way from R_2 to Γ: -1.16 -1.07 -1.00 -0.93 -0.77 -0.64 -0.48 -0.06 3.02 4.34 6.27 6.47 7.08 7.18 7.43 7.80
0.8 of the way from R_2 to Γ: -1.17 -1.08 -0.99 -0.89 -0.76 -0.64 -0.48 -0.01 2.82 4.42 6.37 6.43 7.04 7.18 7.32 7.83
0.2 of the way from Γ to T_2: -1.18 -1.07 -0.98 -0.88 -0.76 -0.63 -0.48 -0.01 2.77 4.43 6.35 6.48 7.03 7.18 7.23 7.83
0.4 of the way from Γ to T_2: -1.16 -1.05 -0.99 -0.88 -0.76 -0.64 -0.49 -0.02 2.85 4.39 6.32 6.50 7.05 7.09 7.22 7.85
0.6 of the way from Γ to T_2: -1.14 -1.05 -0.99 -0.88 -0.77 -0.65 -0.50 -0.03 2.94 4.34 6.28 6.54 6.98 7.09 7.21 7.87
0.8 of the way from Γ to T_2: -1.12 -1.05 -0.99 -0.88 -0.77 -0.65 -0.51 -0.04 3.03 4.29 6.25 6.59 6.88 7.11 7.19 7.87
0.2 of the way from U_2 to Γ: -1.15 -1.04 -0.98 -0.95 -0.88 -0.57 -0.47 -0.19 3.43 4.22 6.06 6.74 7.07 7.27 7.55 7.86
0.4 of the way from U_2 to Γ: -1.18 -1.03 -0.97 -0.93 -0.82 -0.61 -0.49 -0.13 3.26 4.26 6.15 6.62 7.12 7.26 7.48 7.76
0.6 of the way from U_2 to Γ: -1.19 -1.04 -0.99 -0.91 -0.76 -0.65 -0.48 -0.07 3.02 4.34 6.28 6.50 7.11 7.21 7.41 7.76
0.8 of the way from U_2 to Γ: -1.17 -1.07 -0.99 -0.89 -0.75 -0.64 -0.48 -0.02 2.82 4.42 6.38 6.43 7.06 7.19 7.31 7.82
0.2 of the way from Γ to V_2: -1.19 -1.06 -0.99 -0.89 -0.76 -0.62 -0.48 -0.02 2.81 4.42 6.36 6.45 7.07 7.18 7.28 7.83
0.4 of the way from Γ to V_2: -1.21 -1.03 -1.01 -0.92 -0.76 -0.61 -0.47 -0.07 2.99 4.37 6.27 6.52 7.05 7.20 7.39 7.78
0.6 of the way from Γ to V_2: -1.18 -1.05 -0.99 -0.95 -0.77 -0.58 -0.47 -0.14 3.21 4.30 6.16 6.63 7.01 7.21 7.51 7.82
0.8 of the way from Γ to V_2: -1.13 -1.07 -0.99 -0.98 -0.79 -0.54 -0.47 -0.19 3.39 4.24 6.07 6.71 7.03 7.21 7.57 7.91
The density of states per eV and atom, smeared by 0.1 eV, against the energy in eV from the valence top. An orbital's share counts only what lies in the atoms' spheres. Energies with no states are left out. Columns: total, B p, O p, Hg s, Hg d.
-8.0: 0.18 0.03 0.10 0.00 0.01
-7.8: 0.28 0.04 0.15 0.00 0.02
-7.6: 0.39 0.06 0.21 0.00 0.04
-7.4: 0.30 0.06 0.17 0.00 0.01
-7.2: 0.39 0.08 0.22 0.00 0.01
-7.0: 0.42 0.09 0.24 0.00 0.02
-6.8: 0.26 0.05 0.15 0.00 0.01
-6.6: 0.38 0.07 0.20 0.00 0.04
-6.4: 0.35 0.07 0.19 0.00 0.03
-6.2: 0.30 0.04 0.16 0.00 0.03
-6.0: 0.44 0.05 0.21 0.00 0.07
-5.8: 0.37 0.04 0.17 0.00 0.07
-5.6: 0.55 0.06 0.23 0.00 0.13
-5.4: 0.54 0.05 0.20 0.00 0.18
-5.2: 0.66 0.04 0.19 0.00 0.31
-5.0: 0.60 0.04 0.19 0.00 0.24
-4.8: 0.58 0.04 0.21 0.00 0.19
-4.6: 0.57 0.04 0.21 0.00 0.19
-4.4: 0.52 0.04 0.20 0.00 0.16
-4.2: 0.44 0.03 0.19 0.00 0.11
-4.0: 0.49 0.04 0.23 0.00 0.10
-3.8: 0.41 0.03 0.21 0.00 0.06
-3.6: 0.46 0.03 0.24 0.01 0.05
-3.4: 0.47 0.03 0.27 0.01 0.04
-3.2: 0.42 0.03 0.24 0.00 0.04
-3.0: 0.46 0.03 0.28 0.00 0.03
-2.8: 0.44 0.03 0.27 0.00 0.02
-2.6: 0.49 0.03 0.32 0.00 0.03
-2.4: 0.56 0.03 0.37 0.00 0.03
-2.2: 0.55 0.02 0.37 0.00 0.02
-2.0: 0.56 0.02 0.39 0.00 0.02
-1.8: 0.62 0.02 0.44 0.00 0.02
-1.6: 0.68 0.02 0.49 0.00 0.02
-1.4: 0.84 0.03 0.60 0.00 0.02
-1.2: 0.74 0.02 0.54 0.00 0.02
-1.0: 0.70 0.01 0.52 0.00 0.02
-0.8: 0.40 0.01 0.29 0.00 0.01
-0.6: 0.33 0.00 0.23 0.00 0.02
-0.4: 0.22 0.00 0.15 0.00 0.02
-0.2: 0.14 0.00 0.09 0.00 0.01
0.0: 0.13 0.00 0.08 0.00 0.02
0.2: 0.01 0.00 0.00 0.00 0.00
2.8: 0.02 0.00 0.00 0.00 0.00
3.0: 0.06 0.00 0.01 0.02 0.00
3.2: 0.10 0.00 0.02 0.03 0.00
3.4: 0.07 0.00 0.02 0.02 0.00
3.6: 0.03 0.00 0.01 0.01 0.00
4.0: 0.02 0.00 0.01 0.01 0.00
4.2: 0.18 0.00 0.05 0.06 0.00
4.4: 0.08 0.00 0.02 0.02 0.00
6.0: 0.07 0.02 0.01 0.00 0.00
6.2: 0.14 0.05 0.02 0.00 0.00
6.4: 0.10 0.02 0.01 0.00 0.00
6.6: 0.16 0.03 0.02 0.00 0.00
6.8: 0.14 0.02 0.02 0.00 0.00
7.0: 0.24 0.04 0.03 0.00 0.00
7.2: 0.28 0.06 0.04 0.00 0.00
7.4: 0.16 0.04 0.02 0.00 0.00
7.6: 0.15 0.04 0.02 0.00 0.00
7.8: 0.25 0.06 0.05 0.00 0.00
8.0: 0.29 0.07 0.05 0.00 0.00
8.2: 0.32 0.07 0.05 0.00 0.00
8.4: 0.32 0.07 0.05 0.00 0.00
8.6: 0.34 0.08 0.06 0.00 0.00
8.8: 0.25 0.05 0.04 0.00 0.00
9.0: 0.22 0.04 0.03 0.00 0.00
9.2: 0.23 0.04 0.04 0.00 0.00
9.4: 0.26 0.04 0.04 0.00 0.00
9.6: 0.19 0.03 0.03 0.00 0.00
9.8: 0.16 0.02 0.02 0.00 0.00
10.0: 0.22 0.02 0.02 0.00 0.00
10.2: 0.21 0.02 0.02 0.00 0.00
10.4: 0.19 0.02 0.02 0.00 0.00
10.6: 0.19 0.02 0.02 0.00 0.00
10.8: 0.22 0.02 0.02 0.00 0.00
11.0: 0.22 0.02 0.02 0.00 0.00
11.2: 0.22 0.02 0.02 0.00 0.00
11.4: 0.22 0.02 0.03 0.00 0.00
11.6: 0.24 0.02 0.03 0.00 0.00
11.8: 0.29 0.03 0.03 0.00 0.00
12.0: 0.29 0.03 0.03 0.00 0.00
12.2: 0.32 0.04 0.04 0.00 0.00
12.4: 0.35 0.05 0.04 0.00 0.00
12.6: 0.34 0.05 0.04 0.00 0.00
12.8: 0.36 0.05 0.04 0.00 0.00
13.0: 0.41 0.06 0.05 0.00 0.00
13.2: 0.37 0.06 0.05 0.00 0.00
13.4: 0.31 0.05 0.04 0.00 0.00
13.6: 0.36 0.06 0.04 0.00 0.00
13.8: 0.35 0.06 0.04 0.00 0.00
14.0: 0.41 0.07 0.05 0.00 0.00

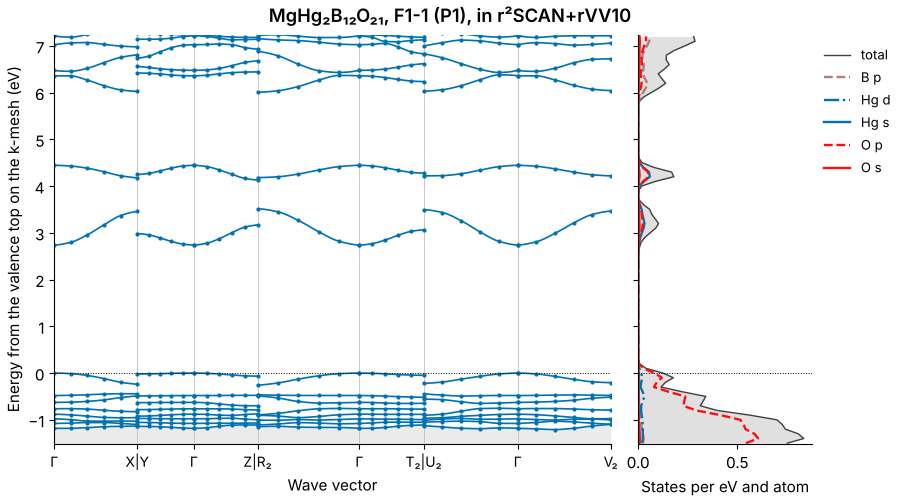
Bands and density of states of F1-1, in its cell of 36 atoms. The gap is 2.74 eV and direct. The valence top lies at Γ with most weight on O p, and the conduction bottom at Γ with most on Hg s. Dots are calculated levels and lines join them in order of energy; only 16 bands round the valence top were kept, and any others lie in the grey areas.

F1-SQS, a special quasirandom structure of polymorph F1, has 36 atoms in the cell that was calculated.
Its relaxation, from the learned potential's structure, with the volume in Å³/atom, the pressure in GPa, the largest force in eV/Å and the energy in meV/atom above the last step's:
10.236 +0.94 0.340 +1.38
10.038 +1.97 0.370 +1.79
10.235 -0.32 0.083 +0.29
10.212 -0.20 0.118 +0.15
10.215 +0.04 0.089 +0.03
10.220 +0.08 0.035 0.00
Relaxed:
P1; a 5.302, b 8.380, c 9.039, α 67.6, β 85.9, γ 82.4
Mg 0.531 0.738 0.170
Hg 0.158 0.009 0.384
Hg 0.560 0.992 0.634
B 0.343 0.091 0.923
B 0.703 0.929 0.308
B 0.571 0.321 0.696
B 0.993 0.669 0.347
B 0.010 0.319 0.993
B 0.158 0.872 0.876
B 0.637 0.399 0.126
B 0.886 0.629 0.929
B 0.854 0.380 0.450
B 0.281 0.586 0.579
B 0.639 0.594 0.719
B 0.243 0.424 0.291
O 0.884 0.838 0.240
O 0.535 0.151 0.819
O 0.173 0.955 0.716
O 0.463 0.924 0.269
O 0.065 0.315 0.379
O 0.441 0.681 0.617
O 0.442 0.342 0.234
O 0.749 0.695 0.779
O 0.162 0.181 0.982
O 0.327 0.910 0.975
O 0.706 0.422 0.758
O 0.219 0.596 0.268
O 0.785 0.556 0.383
O 0.331 0.412 0.623
O 0.073 0.483 0.939
O 0.678 0.569 0.064
O 0.793 0.275 0.090
O 0.989 0.761 0.958
O 0.734 0.270 0.574
O 0.079 0.681 0.488
O 0.761 0.007 0.408
Mg has 6 O at 2.04–2.37 Å; Hg has 2 or 5 O at 2.06–2.49 Å (uncounted ones from 2.53); B has 3 or 4 O at 1.33–1.56 Å.
By those neighbours, no two Mg share an anion; the Hg polyhedra share corners with one another and form isolated groups; the B polyhedra share corners with one another and form a three-dimensional network. All the bonds between cations and anions together form a three-dimensional network.

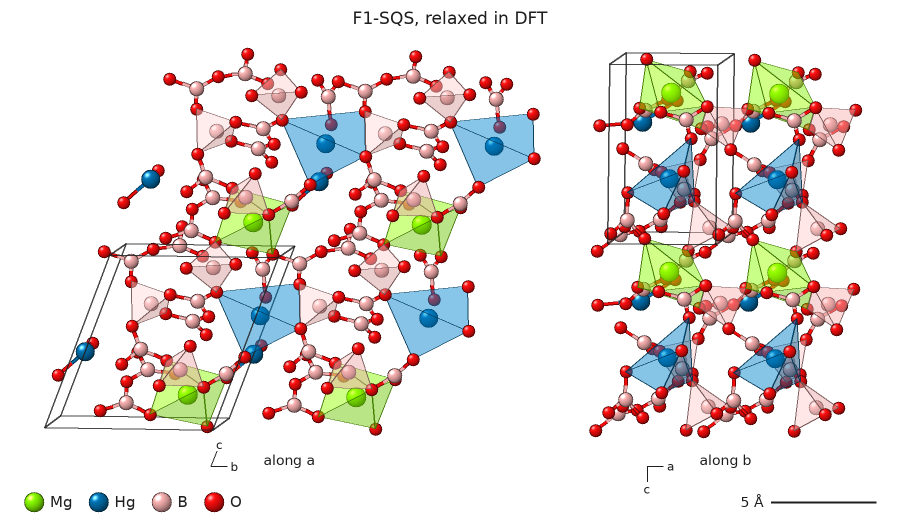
F1-SQS, relaxed in DFT, seen along a (left) and along b (right), with its conventional cell outlined. Polyhedra are drawn round Mg, Hg and B where four to nine neighbours enclose it.

Volume 10.22 Å³/atom. Energy +14.0 meV/atom above DFT's lowest, where the learned potential had +14.1 above its own lowest of these.
On the final k-mesh, 5×3×3, the largest force is 0.039 eV/Å.
The gap is 2.99 eV, and the smallest direct one 3.02 eV.
The valence top lies at k = (0.400, 0.333, 0.333) in the calculated cell's axes, and is 84% O p and 10% Hg d. Its inverse masses along x, y and z are 0.16, 0.19 and 0.08 per electron mass.
The conduction bottom lies at k = (0.000, 0.000, 0.000) in the calculated cell's axes, and is 36% Hg s, 33% O p, 13% O s and 9% Hg d. Its inverse masses along x, y and z are 1.16, 0.78 and 0.55 per electron mass.
The relaxation and the bands in r²SCAN+rVV10 took 2404 s on 16 CPU cores (Intel(R) Xeon(R) Processor).
In our DFT code, on that code's own k-mesh, r²SCAN without rVV10 gives a gap of 3.04 eV and the hybrid with 32.4% exact exchange 5.93 eV. That share is 1/ε∞, with ε∞ = 3.08 from r²SCAN's linear response for F2-1, since this one's own ε∞ wasn't calculated. Adding the shift gives 5.89 eV.
The density of states per eV and atom, smeared by 0.1 eV, against the energy in eV from the valence top. An orbital's share counts only what lies in the atoms' spheres. Energies with no states are left out. Columns: total, B p, O p, Hg s, Hg d.
-8.0: 0.20 0.03 0.11 0.00 0.00
-7.8: 0.05 0.01 0.03 0.00 0.00
-7.6: 0.19 0.03 0.11 0.00 0.00
-7.4: 0.25 0.05 0.14 0.00 0.01
-7.2: 0.39 0.06 0.21 0.00 0.03
-7.0: 0.39 0.07 0.21 0.00 0.03
-6.8: 0.51 0.09 0.28 0.00 0.04
-6.6: 0.45 0.08 0.24 0.00 0.04
-6.4: 0.40 0.05 0.20 0.00 0.05
-6.2: 0.39 0.05 0.19 0.00 0.05
-6.0: 0.36 0.05 0.18 0.00 0.05
-5.8: 0.38 0.05 0.18 0.00 0.06
-5.6: 0.47 0.07 0.22 0.00 0.08
-5.4: 0.58 0.07 0.26 0.00 0.13
-5.2: 0.64 0.07 0.26 0.00 0.17
-5.0: 0.66 0.06 0.24 0.00 0.23
-4.8: 0.59 0.04 0.19 0.00 0.23
-4.6: 0.54 0.03 0.17 0.00 0.22
-4.4: 0.52 0.03 0.16 0.00 0.22
-4.2: 0.36 0.02 0.13 0.00 0.12
-4.0: 0.31 0.02 0.13 0.00 0.08
-3.8: 0.41 0.03 0.18 0.00 0.08
-3.6: 0.41 0.03 0.20 0.00 0.07
-3.4: 0.42 0.04 0.22 0.00 0.05
-3.2: 0.41 0.03 0.23 0.00 0.04
-3.0: 0.41 0.03 0.23 0.00 0.04
-2.8: 0.46 0.03 0.28 0.00 0.03
-2.6: 0.51 0.03 0.32 0.00 0.03
-2.4: 0.53 0.03 0.34 0.00 0.03
-2.2: 0.58 0.03 0.38 0.00 0.02
-2.0: 0.58 0.03 0.39 0.00 0.02
-1.8: 0.54 0.02 0.37 0.00 0.02
-1.6: 0.69 0.02 0.48 0.00 0.02
-1.4: 0.73 0.03 0.52 0.00 0.02
-1.2: 0.63 0.02 0.45 0.00 0.02
-1.0: 0.60 0.02 0.44 0.00 0.02
-0.8: 0.64 0.01 0.47 0.00 0.02
-0.6: 0.67 0.01 0.49 0.00 0.03
-0.4: 0.46 0.01 0.33 0.00 0.03
-0.2: 0.30 0.00 0.21 0.00 0.02
0.0: 0.21 0.00 0.15 0.00 0.02
0.2: 0.01 0.00 0.01 0.00 0.00
3.0: 0.02 0.00 0.01 0.01 0.00
3.2: 0.08 0.00 0.02 0.02 0.00
3.4: 0.06 0.00 0.02 0.02 0.00
3.6: 0.02 0.00 0.00 0.00 0.00
3.8: 0.09 0.00 0.02 0.02 0.00
4.0: 0.01 0.00 0.00 0.00 0.00
4.4: 0.06 0.00 0.01 0.02 0.00
4.6: 0.19 0.00 0.05 0.07 0.00
4.8: 0.02 0.00 0.01 0.01 0.00
6.2: 0.02 0.01 0.00 0.00 0.00
6.4: 0.09 0.03 0.01 0.00 0.00
6.6: 0.09 0.03 0.01 0.00 0.00
6.8: 0.08 0.03 0.01 0.00 0.00
7.0: 0.10 0.03 0.01 0.00 0.00
7.2: 0.24 0.06 0.03 0.00 0.00
7.4: 0.17 0.03 0.02 0.00 0.00
7.6: 0.24 0.05 0.04 0.00 0.00
7.8: 0.26 0.05 0.04 0.00 0.00
8.0: 0.31 0.07 0.05 0.00 0.00
8.2: 0.37 0.09 0.06 0.00 0.00
8.4: 0.34 0.08 0.06 0.00 0.00
8.6: 0.27 0.05 0.05 0.00 0.00
8.8: 0.21 0.04 0.04 0.00 0.00
9.0: 0.16 0.03 0.03 0.00 0.00
9.2: 0.26 0.05 0.05 0.00 0.00
9.4: 0.20 0.04 0.03 0.00 0.00
9.6: 0.23 0.04 0.04 0.00 0.00
9.8: 0.24 0.03 0.04 0.00 0.00
10.0: 0.22 0.03 0.03 0.00 0.00
10.2: 0.20 0.02 0.02 0.00 0.00
10.4: 0.17 0.01 0.02 0.00 0.00
10.6: 0.19 0.01 0.02 0.00 0.00
10.8: 0.20 0.02 0.02 0.00 0.00
11.0: 0.24 0.02 0.03 0.00 0.00
11.2: 0.24 0.02 0.03 0.00 0.00
11.4: 0.22 0.02 0.02 0.00 0.00
11.6: 0.30 0.03 0.03 0.00 0.00
11.8: 0.27 0.03 0.03 0.00 0.00
12.0: 0.21 0.02 0.02 0.00 0.00
12.2: 0.30 0.03 0.03 0.00 0.00
12.4: 0.33 0.04 0.04 0.00 0.00
12.6: 0.34 0.04 0.04 0.00 0.00
12.8: 0.33 0.05 0.04 0.00 0.00
13.0: 0.29 0.04 0.04 0.00 0.00
13.2: 0.30 0.05 0.04 0.00 0.00
13.4: 0.30 0.05 0.04 0.00 0.00
13.6: 0.35 0.05 0.04 0.00 0.00
13.8: 0.37 0.05 0.05 0.00 0.00
14.0: 0.36 0.06 0.05 0.00 0.00

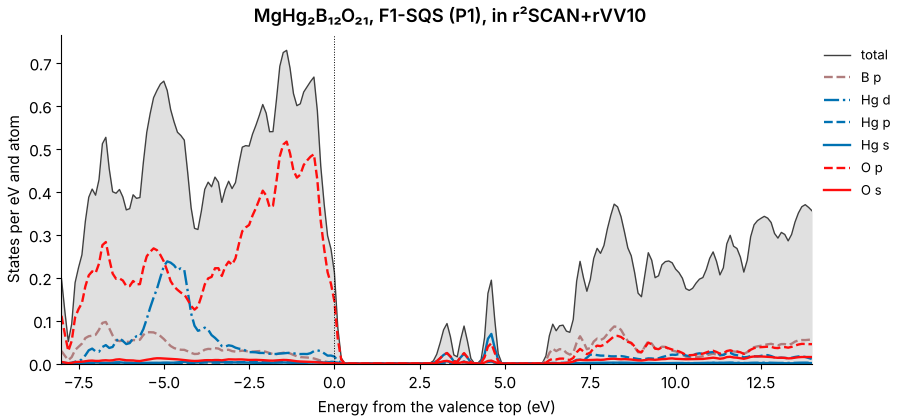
Density of states of F1-SQS, smeared by 0.1 eV. The gap on the k-mesh is 2.99 eV. The valence top has most weight on O p, and the conduction bottom on Hg s. No bands along a path were calculated for this cell of 36 atoms.

F2-1, one ordering of polymorph F2, has 36 atoms in the cell that was calculated.
Its relaxation, from the learned potential's structure, with the volume in Å³/atom, the pressure in GPa, the largest force in eV/Å and the energy in meV/atom above the last step's:
9.285 +1.54 0.215 +1.15
9.343 +0.06 0.034 0.00
Relaxed:
R32; a 7.600, b 7.600, c 20.172, α 90.0, β 90.0, γ 120.0
Mg 3a 0.000 0.000 0.000
Hg 6c 0.667 0.333 0.672
B 18f 0.316 0.985 0.899
B 18f 0.664 0.997 0.746
O 18f 0.743 0.874 0.940
O 18f 0.465 0.925 0.925
O 18f 0.538 0.074 0.756
O 9e 0.256 0.922 0.833
Mg has 6 O at 2.07 Å; Hg has 6 O at 2.35–2.41 Å; B has 3 or 4 O at 1.36–1.51 Å.
By those neighbours, no two Mg share an anion; no two Hg share an anion; the B polyhedra share corners with one another and form sheets. All the bonds between cations and anions together form a three-dimensional network.

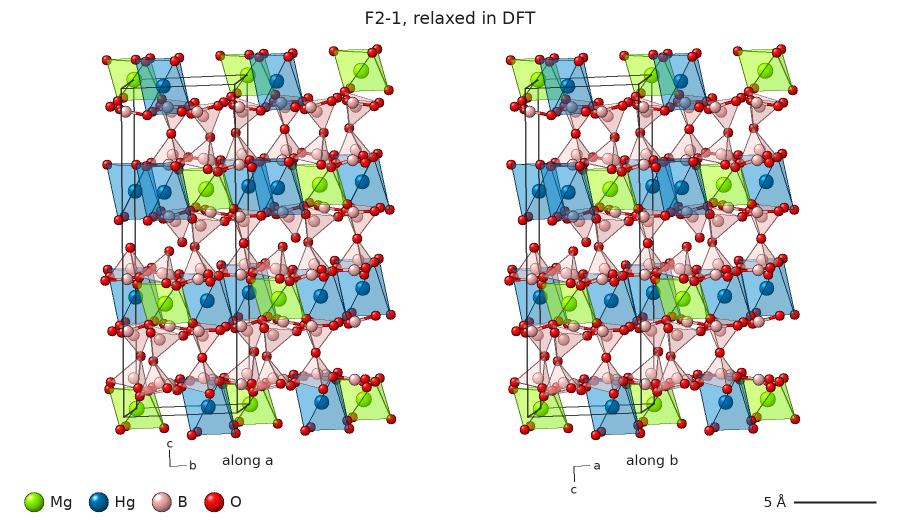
F2-1, relaxed in DFT, seen along a (left) and along b (right), with its conventional cell outlined. Polyhedra are drawn round Mg, Hg and B where four to nine neighbours enclose it.

Volume 9.34 Å³/atom. Energy 0.0 meV/atom above DFT's lowest, where the learned potential had +1.4 above its own lowest of these.
On the final k-mesh, 4×4×4, the largest force is 0.035 eV/Å.
The gap is 3.18 eV, and direct.
The valence top lies at k = (0.000, 0.000, 0.000) in the calculated cell's axes, and is 98% O p. Its inverse masses along x, y and z are 0.06, 0.06 and 0.27 per electron mass.
The conduction bottom lies at k = (0.000, 0.000, 0.000) in the calculated cell's axes, and is 51% Hg s, 24% O p, 15% O s and 6% B p. Its inverse masses along x, y and z are 1.05, 1.05 and 1.22 per electron mass.
The relaxation and the bands in r²SCAN+rVV10 took 1829 s on 16 CPU cores (AMD EPYC).
In our DFT code, on that code's own k-mesh, r²SCAN without rVV10 gives a gap of 3.22 eV and the hybrid with 32.4% exact exchange 6.28 eV. That share is 1/ε∞, with ε∞ = 3.08 from r²SCAN's linear response for this state. Adding the shift gives 6.24 eV.
The density of states per eV and atom, smeared by 0.1 eV, against the energy in eV from the valence top. An orbital's share counts only what lies in the atoms' spheres. Energies with no states are left out. Columns: total, B p, O p, Hg s, Hg d.
-8.0: 0.05 0.01 0.03 0.00 0.00
-7.8: 0.37 0.06 0.20 0.00 0.01
-7.6: 0.39 0.07 0.22 0.00 0.01
-7.4: 0.53 0.10 0.29 0.00 0.01
-7.2: 0.52 0.10 0.29 0.00 0.02
-7.0: 0.43 0.09 0.24 0.00 0.01
-6.8: 0.32 0.07 0.18 0.00 0.01
-6.6: 0.38 0.08 0.21 0.00 0.02
-6.4: 0.26 0.06 0.15 0.00 0.02
-6.2: 0.32 0.07 0.18 0.00 0.03
-6.0: 0.45 0.07 0.22 0.00 0.07
-5.8: 0.51 0.05 0.21 0.01 0.11
-5.6: 0.46 0.05 0.19 0.01 0.11
-5.4: 0.53 0.05 0.20 0.01 0.18
-5.2: 0.49 0.04 0.18 0.01 0.16
-5.0: 0.53 0.03 0.14 0.00 0.26
-4.8: 0.49 0.02 0.09 0.00 0.29
-4.6: 0.77 0.03 0.15 0.00 0.47
-4.4: 0.39 0.03 0.14 0.00 0.14
-4.2: 0.35 0.03 0.18 0.00 0.05
-4.0: 0.30 0.02 0.17 0.00 0.03
-3.8: 0.34 0.03 0.19 0.00 0.02
-3.6: 0.37 0.03 0.22 0.00 0.02
-3.4: 0.35 0.03 0.21 0.00 0.02
-3.2: 0.37 0.02 0.23 0.00 0.02
-3.0: 0.43 0.03 0.27 0.00 0.02
-2.8: 0.40 0.02 0.26 0.00 0.01
-2.6: 0.36 0.02 0.24 0.00 0.01
-2.4: 0.41 0.02 0.26 0.00 0.02
-2.2: 0.55 0.02 0.35 0.00 0.03
-2.0: 0.73 0.03 0.48 0.00 0.04
-1.8: 0.74 0.02 0.51 0.00 0.03
-1.6: 0.73 0.02 0.52 0.00 0.03
-1.4: 0.73 0.02 0.53 0.00 0.02
-1.2: 0.75 0.02 0.54 0.00 0.03
-1.0: 0.57 0.01 0.40 0.00 0.04
-0.8: 0.42 0.01 0.30 0.00 0.03
-0.6: 0.28 0.01 0.19 0.00 0.03
-0.4: 0.36 0.01 0.26 0.00 0.03
-0.2: 0.64 0.01 0.48 0.00 0.03
0.0: 0.24 0.00 0.18 0.00 0.01
0.2: 0.01 0.00 0.00 0.00 0.00
3.2: 0.01 0.00 0.00 0.00 0.00
3.4: 0.05 0.00 0.01 0.02 0.00
3.6: 0.11 0.00 0.03 0.04 0.00
3.8: 0.16 0.01 0.04 0.06 0.00
4.0: 0.20 0.00 0.05 0.08 0.00
4.2: 0.03 0.00 0.01 0.01 0.00
6.8: 0.07 0.02 0.01 0.00 0.00
7.0: 0.25 0.08 0.05 0.00 0.00
7.2: 0.33 0.09 0.07 0.00 0.00
7.4: 0.35 0.09 0.07 0.00 0.00
7.6: 0.20 0.04 0.03 0.00 0.00
7.8: 0.24 0.04 0.04 0.00 0.00
8.0: 0.15 0.03 0.02 0.00 0.00
8.2: 0.09 0.02 0.01 0.00 0.00
8.4: 0.19 0.06 0.03 0.00 0.00
8.6: 0.15 0.04 0.02 0.00 0.00
8.8: 0.23 0.04 0.02 0.00 0.00
9.0: 0.21 0.03 0.02 0.00 0.00
9.2: 0.03 0.00 0.00 0.00 0.00
9.4: 0.02 0.00 0.00 0.00 0.00
9.6: 0.07 0.01 0.01 0.00 0.00
9.8: 0.10 0.01 0.01 0.00 0.00
10.0: 0.19 0.01 0.02 0.00 0.00
10.2: 0.17 0.01 0.02 0.00 0.00
10.4: 0.26 0.02 0.03 0.00 0.00
10.6: 0.26 0.02 0.03 0.00 0.00
10.8: 0.21 0.02 0.02 0.00 0.00
11.0: 0.18 0.02 0.01 0.00 0.00
11.2: 0.21 0.03 0.02 0.00 0.00
11.4: 0.32 0.04 0.03 0.00 0.00
11.6: 0.37 0.05 0.04 0.00 0.00
11.8: 0.40 0.07 0.04 0.00 0.00
12.0: 0.35 0.06 0.03 0.00 0.00
12.2: 0.33 0.06 0.04 0.00 0.00
12.4: 0.40 0.08 0.04 0.00 0.00
12.6: 0.39 0.09 0.04 0.00 0.00
12.8: 0.35 0.07 0.04 0.00 0.00
13.0: 0.40 0.08 0.05 0.00 0.00
13.2: 0.43 0.10 0.05 0.00 0.00
13.4: 0.42 0.09 0.06 0.00 0.00
13.6: 0.43 0.10 0.06 0.00 0.00
13.8: 0.39 0.09 0.06 0.00 0.00
14.0: 0.36 0.07 0.05 0.00 0.00

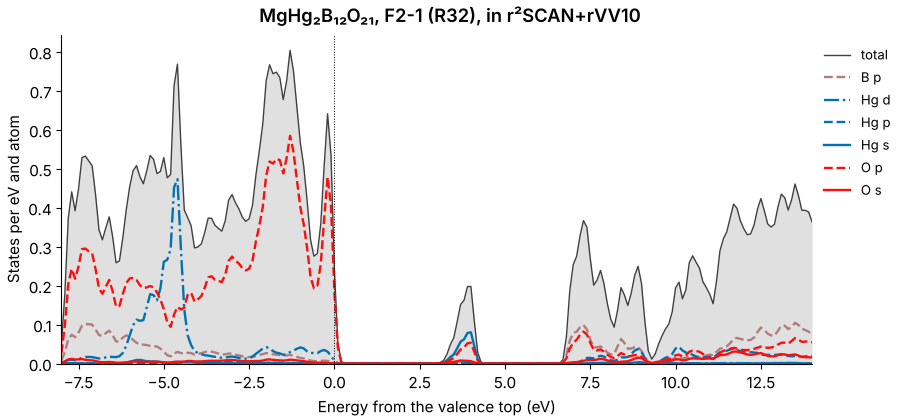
Density of states of F2-1, smeared by 0.1 eV. The gap on the k-mesh is 3.18 eV. The valence top has most weight on O p, and the conduction bottom on Hg s. No bands along a path were calculated for this cell of 36 atoms.

F3-1, one ordering of polymorph F3, has 36 atoms in the cell that was calculated.
Its relaxation, from the learned potential's structure, with the volume in Å³/atom, the pressure in GPa, the largest force in eV/Å and the energy in meV/atom above the last step's:
9.369 +1.48 0.274 +1.24
9.385 -0.26 0.124 +0.16
9.426 -0.19 0.115 +0.13
9.404 +0.08 0.039 0.00
Relaxed:
P1; a 7.193, b 7.590, c 7.622, α 60.3, β 79.8, γ 69.5
Mg 0.000 0.334 0.332
Hg 0.991 0.039 0.979
Hg 0.007 0.653 0.669
B 0.738 0.420 0.659
B 0.264 0.251 0.004
B 0.304 0.225 0.658
B 0.695 0.448 0.005
B 0.796 0.735 0.997
B 0.222 0.593 0.334
B 0.311 0.573 0.011
B 0.699 0.767 0.323
B 0.761 0.082 0.331
B 0.218 0.930 0.668
B 0.300 0.903 0.328
B 0.690 0.099 0.651
O 0.712 0.225 0.738
O 0.746 0.494 0.789
O 0.745 0.213 0.126
O 0.241 0.461 0.540
O 0.259 0.173 0.876
O 0.291 0.444 0.926
O 0.504 0.557 0.038
O 0.837 0.517 0.066
O 0.800 0.809 0.125
O 0.789 0.528 0.459
O 0.204 0.803 0.871
O 0.200 0.516 0.211
O 0.192 0.803 0.267
O 0.499 0.829 0.294
O 0.761 0.877 0.408
O 0.806 0.146 0.454
O 0.792 0.865 0.793
O 0.210 0.143 0.205
O 0.248 0.846 0.542
O 0.165 0.150 0.600
O 0.495 0.125 0.617
Mg has 6 O at 2.08–2.17 Å; Hg has 6 O at 2.25–2.57 Å; B has 3 or 4 O at 1.35–1.53 Å.
By those neighbours, no two Mg share an anion; no two Hg share an anion; the B polyhedra share corners with one another and form sheets. All the bonds between cations and anions together form a three-dimensional network.

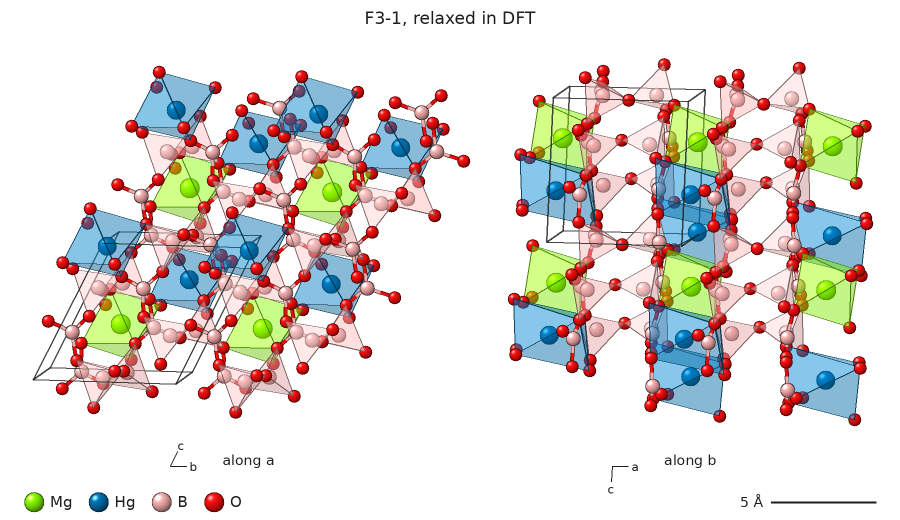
F3-1, relaxed in DFT, seen along a (left) and along b (right), with its conventional cell outlined. Polyhedra are drawn round Mg, Hg and B where four to nine neighbours enclose it.

Volume 9.40 Å³/atom. Energy +3.7 meV/atom above DFT's lowest, where the learned potential had +3.4 above its own lowest of these.
On the final k-mesh, 4×4×4, the largest force is 0.036 eV/Å.
The gap is 3.34 eV, and the smallest direct one 3.41 eV.
The valence top lies at k = (0.500, 0.000, 0.000) in the calculated cell's axes, and is 88% O p and 11% Hg d. Its inverse masses along x, y and z are 0.12, 0.29 and 0.28 per electron mass.
The conduction bottom lies at k = (0.000, 0.000, 0.000) in the calculated cell's axes, and is 47% Hg s, 28% O p, 15% O s and 5% B p. Its inverse masses along x, y and z are 0.86, 1.16 and 0.90 per electron mass.
The relaxation and the bands in r²SCAN+rVV10 took 1759 s on 16 CPU cores (AMD EPYC).
In our DFT code, on that code's own k-mesh, r²SCAN without rVV10 gives a gap of 3.40 eV and the hybrid with 32.4% exact exchange 6.43 eV. That share is 1/ε∞, with ε∞ = 3.08 from r²SCAN's linear response for F2-1, since this one's own ε∞ wasn't calculated. Adding the shift gives 6.37 eV.
The density of states per eV and atom, smeared by 0.1 eV, against the energy in eV from the valence top. An orbital's share counts only what lies in the atoms' spheres. Energies with no states are left out. Columns: total, B p, O p, Hg s, Hg d.
-8.0: 0.10 0.02 0.05 0.00 0.00
-7.8: 0.44 0.07 0.24 0.00 0.01
-7.6: 0.48 0.08 0.27 0.00 0.01
-7.4: 0.47 0.09 0.26 0.00 0.02
-7.2: 0.53 0.10 0.30 0.00 0.02
-7.0: 0.42 0.09 0.23 0.00 0.02
-6.8: 0.36 0.08 0.20 0.00 0.02
-6.6: 0.35 0.08 0.20 0.00 0.02
-6.4: 0.29 0.06 0.16 0.00 0.03
-6.2: 0.36 0.06 0.19 0.00 0.05
-6.0: 0.36 0.06 0.18 0.00 0.06
-5.8: 0.45 0.05 0.20 0.01 0.09
-5.6: 0.49 0.05 0.21 0.01 0.12
-5.4: 0.52 0.05 0.20 0.01 0.16
-5.2: 0.48 0.03 0.16 0.01 0.18
-5.0: 0.53 0.03 0.15 0.00 0.25
-4.8: 0.62 0.03 0.14 0.00 0.33
-4.6: 0.59 0.03 0.14 0.00 0.32
-4.4: 0.43 0.03 0.17 0.00 0.14
-4.2: 0.41 0.03 0.20 0.00 0.08
-4.0: 0.35 0.03 0.18 0.00 0.05
-3.8: 0.30 0.02 0.17 0.00 0.03
-3.6: 0.27 0.02 0.16 0.00 0.02
-3.4: 0.28 0.02 0.17 0.00 0.01
-3.2: 0.34 0.02 0.22 0.00 0.01
-3.0: 0.42 0.02 0.27 0.00 0.02
-2.8: 0.44 0.02 0.28 0.00 0.02
-2.6: 0.47 0.02 0.30 0.00 0.02
-2.4: 0.50 0.02 0.32 0.00 0.03
-2.2: 0.60 0.02 0.39 0.00 0.03
-2.0: 0.70 0.02 0.47 0.00 0.03
-1.8: 0.72 0.02 0.50 0.00 0.03
-1.6: 0.72 0.02 0.51 0.00 0.03
-1.4: 0.74 0.02 0.54 0.00 0.03
-1.2: 0.62 0.02 0.44 0.00 0.03
-1.0: 0.44 0.01 0.30 0.00 0.04
-0.8: 0.39 0.01 0.26 0.00 0.04
-0.6: 0.34 0.01 0.24 0.00 0.03
-0.4: 0.43 0.01 0.32 0.00 0.03
-0.2: 0.57 0.01 0.42 0.00 0.03
0.0: 0.26 0.00 0.19 0.00 0.02
0.2: 0.01 0.00 0.01 0.00 0.00
3.4: 0.02 0.00 0.00 0.01 0.00
3.6: 0.10 0.00 0.02 0.03 0.00
3.8: 0.14 0.00 0.04 0.05 0.00
4.0: 0.06 0.00 0.02 0.02 0.00
4.2: 0.19 0.01 0.05 0.08 0.00
4.4: 0.04 0.00 0.01 0.02 0.00
6.6: 0.01 0.00 0.00 0.00 0.00
6.8: 0.08 0.02 0.01 0.00 0.00
7.0: 0.23 0.07 0.04 0.00 0.00
7.2: 0.27 0.08 0.04 0.00 0.00
7.4: 0.31 0.09 0.06 0.00 0.00
7.6: 0.36 0.10 0.07 0.00 0.00
7.8: 0.32 0.09 0.06 0.00 0.00
8.0: 0.22 0.05 0.04 0.00 0.00
8.2: 0.21 0.03 0.03 0.00 0.00
8.4: 0.16 0.02 0.02 0.00 0.00
8.6: 0.10 0.01 0.01 0.00 0.00
8.8: 0.17 0.02 0.02 0.00 0.00
9.0: 0.08 0.01 0.01 0.00 0.00
9.2: 0.06 0.00 0.01 0.00 0.00
9.4: 0.11 0.01 0.01 0.00 0.00
9.6: 0.13 0.01 0.02 0.00 0.00
9.8: 0.13 0.01 0.02 0.00 0.00
10.0: 0.16 0.01 0.02 0.00 0.00
10.2: 0.15 0.01 0.02 0.00 0.00
10.4: 0.16 0.01 0.02 0.00 0.00
10.6: 0.23 0.02 0.02 0.00 0.00
10.8: 0.21 0.02 0.02 0.00 0.00
11.0: 0.19 0.02 0.02 0.00 0.00
11.2: 0.26 0.03 0.02 0.00 0.00
11.4: 0.29 0.04 0.03 0.00 0.00
11.6: 0.35 0.05 0.04 0.00 0.00
11.8: 0.33 0.05 0.03 0.00 0.00
12.0: 0.36 0.06 0.04 0.00 0.00
12.2: 0.35 0.07 0.04 0.00 0.00
12.4: 0.41 0.08 0.05 0.00 0.00
12.6: 0.48 0.10 0.06 0.00 0.00
12.8: 0.50 0.10 0.06 0.00 0.00
13.0: 0.49 0.11 0.06 0.00 0.00
13.2: 0.42 0.09 0.05 0.00 0.00
13.4: 0.36 0.08 0.05 0.00 0.00
13.6: 0.42 0.09 0.06 0.00 0.00
13.8: 0.39 0.08 0.06 0.00 0.00
14.0: 0.40 0.08 0.06 0.00 0.00

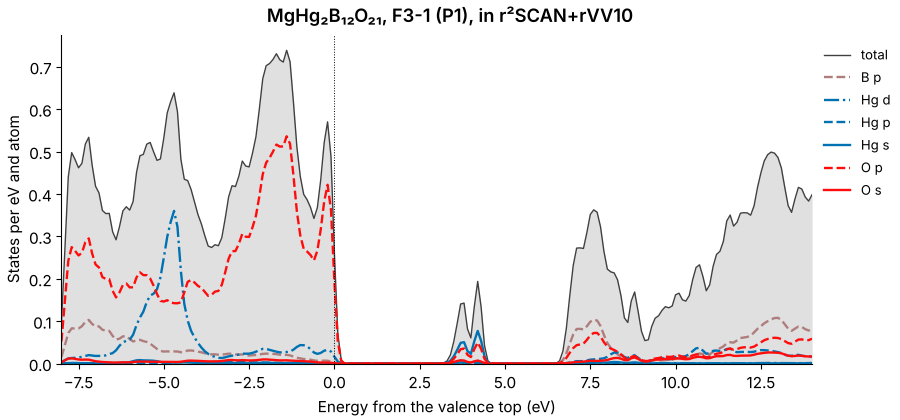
Density of states of F3-1, smeared by 0.1 eV. The gap on the k-mesh is 3.34 eV. The valence top has most weight on O p, and the conduction bottom on Hg s. No bands along a path were calculated for this cell of 36 atoms.

S4, an ordered state, has 36 atoms in the cell that was calculated.
Its relaxation, from the learned potential's structure, with the volume in Å³/atom, the pressure in GPa, the largest force in eV/Å and the energy in meV/atom above the last step's:
8.809 +1.80 0.250 +1.14
8.887 +0.10 0.030 0.00
Relaxed:
P1; a 6.817, b 7.340, c 7.549, α 61.0, β 84.8, γ 75.7
Mg 0.994 0.021 0.957
Hg 0.986 0.654 0.666
Hg 0.025 0.358 0.337
B 0.725 0.074 0.686
B 0.349 0.613 0.992
B 0.256 0.951 0.657
B 0.735 0.699 0.016
B 0.733 0.409 0.016
B 0.244 0.934 0.316
B 0.280 0.276 0.994
B 0.704 0.064 0.351
B 0.641 0.731 0.346
B 0.333 0.278 0.660
B 0.264 0.647 0.317
B 0.715 0.368 0.689
O 0.723 0.982 0.559
O 0.893 0.532 0.984
O 0.757 0.911 0.896
O 0.553 0.265 0.662
O 0.308 0.141 0.578
O 0.225 0.833 0.862
O 0.291 0.545 0.197
O 0.759 0.301 0.899
O 0.673 0.942 0.275
O 0.735 0.264 0.231
O 0.569 0.616 0.961
O 0.323 0.469 0.919
O 0.249 0.154 0.197
O 0.206 0.886 0.528
O 0.749 0.634 0.227
O 0.879 0.204 0.651
O 0.701 0.586 0.560
O 0.420 0.767 0.311
O 0.102 0.854 0.249
O 0.221 0.497 0.525
O 0.245 0.204 0.864
Mg has 6 O at 2.03–2.29 Å; Hg has 5 or 8 O at 2.21–2.69 Å (uncounted ones from 2.74); B has 3 or 4 O at 1.34–1.58 Å.
By those neighbours, no two Mg share an anion; the Hg polyhedra share corners with one another and form chains; the B polyhedra share corners and edges with one another and form sheets. All the bonds between cations and anions together form a three-dimensional network.

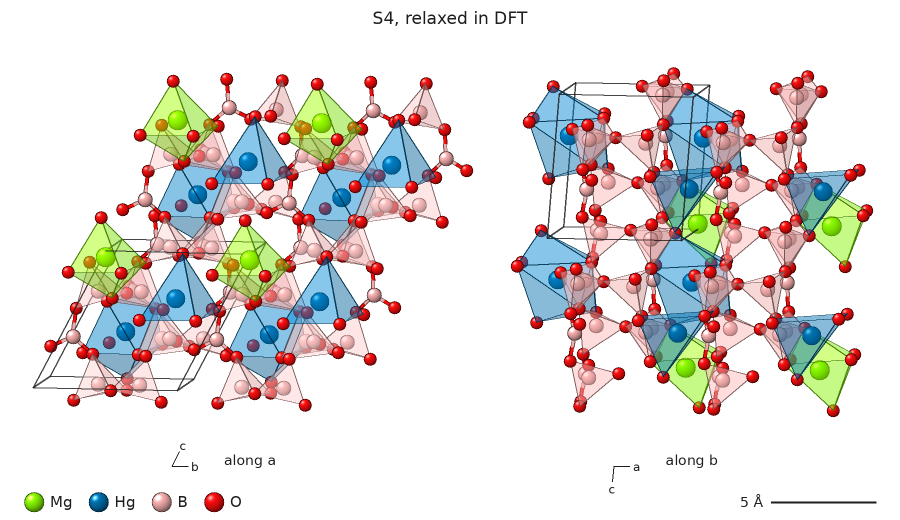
S4, relaxed in DFT, seen along a (left) and along b (right), with its conventional cell outlined. Polyhedra are drawn round Mg, Hg and B where four to nine neighbours enclose it.

Volume 8.89 Å³/atom. Energy +9.7 meV/atom above DFT's lowest, where the learned potential had +4.8 above its own lowest of these.
On the final k-mesh, 4×4×4, the largest force is 0.028 eV/Å.
The gap is 3.79 eV, and the smallest direct one 3.84 eV.
The valence top lies at k = (0.000, 0.000, 0.500) in the calculated cell's axes, and is 87% O p and 9% Hg d. Its inverse masses along x, y and z are 0.23, 0.26 and 0.49 per electron mass.
The conduction bottom lies at k = (0.000, 0.000, 0.000) in the calculated cell's axes, and is 49% Hg s, 29% O p and 15% O s. Its inverse masses along x, y and z are 1.04, 0.84 and 1.06 per electron mass.
The relaxation and the bands in r²SCAN+rVV10 took 860 s on 16 CPU cores (AMD EPYC).
In our DFT code, on that code's own k-mesh, r²SCAN without rVV10 gives a gap of 3.86 eV and the hybrid with 32.4% exact exchange 6.91 eV. That share is 1/ε∞, with ε∞ = 3.08 from r²SCAN's linear response for F2-1, since this one's own ε∞ wasn't calculated. Adding the shift gives 6.84 eV.
The density of states per eV and atom, smeared by 0.1 eV, against the energy in eV from the valence top. An orbital's share counts only what lies in the atoms' spheres. Energies with no states are left out. Columns: total, B p, O p, Hg s, Hg d.
-8.0: 0.25 0.04 0.13 0.00 0.00
-7.8: 0.22 0.04 0.12 0.00 0.00
-7.6: 0.19 0.04 0.11 0.00 0.00
-7.4: 0.33 0.06 0.18 0.00 0.01
-7.2: 0.42 0.08 0.24 0.00 0.01
-7.0: 0.48 0.10 0.27 0.00 0.02
-6.8: 0.47 0.10 0.27 0.00 0.01
-6.6: 0.32 0.07 0.18 0.00 0.01
-6.4: 0.29 0.06 0.16 0.00 0.01
-6.2: 0.22 0.04 0.12 0.00 0.01
-6.0: 0.22 0.03 0.11 0.00 0.02
-5.8: 0.33 0.05 0.16 0.00 0.04
-5.6: 0.35 0.04 0.17 0.00 0.06
-5.4: 0.42 0.04 0.18 0.00 0.10
-5.2: 0.50 0.04 0.19 0.00 0.15
-5.0: 0.63 0.05 0.22 0.01 0.23
-4.8: 0.66 0.05 0.22 0.00 0.26
-4.6: 0.63 0.04 0.20 0.00 0.27
-4.4: 0.55 0.04 0.19 0.00 0.21
-4.2: 0.50 0.04 0.18 0.00 0.17
-4.0: 0.45 0.03 0.18 0.00 0.14
-3.8: 0.42 0.03 0.19 0.00 0.09
-3.6: 0.36 0.03 0.18 0.00 0.06
-3.4: 0.30 0.02 0.16 0.00 0.04
-3.2: 0.31 0.02 0.17 0.00 0.03
-3.0: 0.40 0.02 0.23 0.00 0.04
-2.8: 0.39 0.02 0.24 0.00 0.03
-2.6: 0.42 0.02 0.26 0.00 0.03
-2.4: 0.47 0.03 0.29 0.00 0.03
-2.2: 0.50 0.03 0.32 0.00 0.03
-2.0: 0.57 0.03 0.38 0.00 0.03
-1.8: 0.58 0.02 0.39 0.00 0.03
-1.6: 0.54 0.02 0.38 0.00 0.03
-1.4: 0.64 0.02 0.45 0.00 0.03
-1.2: 0.69 0.02 0.49 0.00 0.04
-1.0: 0.78 0.02 0.56 0.00 0.04
-0.8: 0.80 0.02 0.58 0.00 0.04
-0.6: 0.72 0.01 0.52 0.00 0.04
-0.4: 0.48 0.01 0.35 0.00 0.03
-0.2: 0.43 0.01 0.31 0.00 0.04
0.0: 0.25 0.00 0.18 0.00 0.03
0.2: 0.01 0.00 0.01 0.00 0.00
3.8: 0.01 0.00 0.00 0.00 0.00
4.0: 0.07 0.00 0.02 0.03 0.00
4.2: 0.16 0.00 0.04 0.06 0.00
4.4: 0.07 0.00 0.02 0.03 0.00
4.6: 0.19 0.00 0.05 0.07 0.00
4.8: 0.06 0.00 0.02 0.02 0.00
7.2: 0.01 0.00 0.00 0.00 0.00
7.4: 0.11 0.03 0.02 0.00 0.00
7.6: 0.16 0.05 0.03 0.00 0.00
7.8: 0.14 0.04 0.02 0.00 0.00
8.0: 0.26 0.06 0.04 0.00 0.00
8.2: 0.23 0.05 0.04 0.00 0.00
8.4: 0.24 0.05 0.04 0.00 0.00
8.6: 0.14 0.02 0.02 0.00 0.00
8.8: 0.13 0.01 0.01 0.00 0.00
9.0: 0.15 0.01 0.02 0.00 0.00
9.2: 0.13 0.01 0.01 0.00 0.00
9.4: 0.12 0.01 0.01 0.00 0.00
9.6: 0.17 0.02 0.02 0.00 0.00
9.8: 0.17 0.02 0.02 0.00 0.00
10.0: 0.22 0.03 0.03 0.00 0.00
10.2: 0.23 0.03 0.03 0.00 0.00
10.4: 0.23 0.03 0.03 0.00 0.00
10.6: 0.22 0.03 0.03 0.00 0.00
10.8: 0.23 0.03 0.03 0.00 0.00
11.0: 0.21 0.03 0.02 0.00 0.00
11.2: 0.27 0.04 0.03 0.00 0.00
11.4: 0.30 0.05 0.03 0.00 0.00
11.6: 0.34 0.06 0.04 0.00 0.00
11.8: 0.31 0.06 0.04 0.00 0.00
12.0: 0.34 0.06 0.04 0.00 0.00
12.2: 0.37 0.07 0.05 0.00 0.00
12.4: 0.42 0.09 0.06 0.00 0.00
12.6: 0.43 0.09 0.06 0.00 0.00
12.8: 0.41 0.09 0.06 0.00 0.00
13.0: 0.43 0.09 0.06 0.00 0.00
13.2: 0.42 0.09 0.06 0.00 0.00
13.4: 0.43 0.09 0.06 0.00 0.00
13.6: 0.43 0.10 0.06 0.00 0.00
13.8: 0.40 0.09 0.06 0.00 0.00
14.0: 0.43 0.10 0.06 0.00 0.00

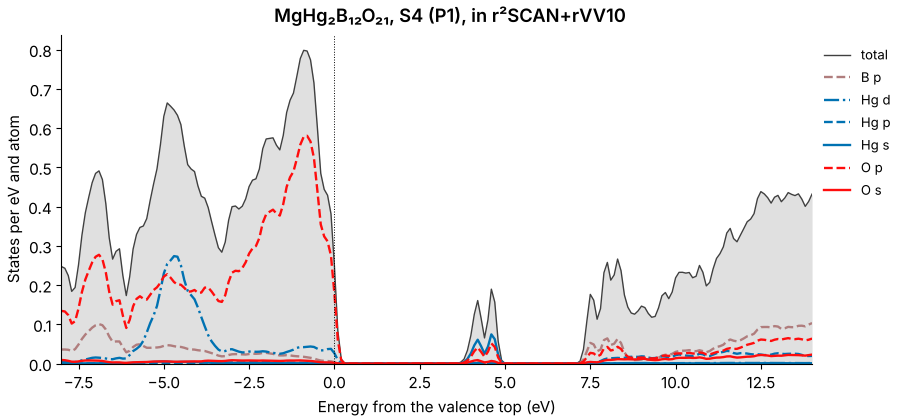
Density of states of S4, smeared by 0.1 eV. The gap on the k-mesh is 3.79 eV. The valence top has most weight on O p, and the conduction bottom on Hg s. No bands along a path were calculated for this cell of 36 atoms.

S6, an ordered state, has 36 atoms in the cell that was calculated.
Its relaxation, from the learned potential's structure, with the volume in Å³/atom, the pressure in GPa, the largest force in eV/Å and the energy in meV/atom above the last step's:
8.793 +1.85 0.262 +1.16
8.863 +0.04 0.026 0.00
Relaxed:
P1; a 6.764, b 7.361, c 7.561, α 61.0, β 83.5, γ 75.8
Mg 0.516 0.173 0.661
Hg 0.488 0.818 0.316
Hg 0.531 0.498 0.003
B 0.848 0.431 0.343
B 0.164 0.563 0.647
B 0.243 0.524 0.326
B 0.780 0.456 0.673
B 0.788 0.081 0.998
B 0.241 0.241 0.327
B 0.239 0.221 0.986
B 0.785 0.096 0.341
B 0.778 0.748 0.673
B 0.182 0.890 0.984
B 0.230 0.892 0.652
B 0.789 0.796 0.996
O 0.789 0.299 0.885
O 0.755 0.372 0.545
O 0.634 0.003 0.941
O 0.246 0.618 0.447
O 0.398 0.316 0.381
O 0.073 0.405 0.353
O 0.266 0.338 0.780
O 0.752 0.976 0.547
O 0.759 0.018 0.216
O 0.617 0.651 0.650
O 0.269 0.297 0.112
O 0.209 0.021 0.071
O 0.959 0.918 0.970
O 0.233 0.023 0.446
O 0.757 0.651 0.207
O 0.792 0.696 0.879
O 0.820 0.293 0.264
O 0.277 0.960 0.780
O 0.192 0.697 0.727
O 0.940 0.591 0.628
O 0.278 0.669 0.116
Mg has 6 O at 2.01–2.32 Å; Hg has 7 O at 2.22–2.67 Å; B has 3 or 4 O at 1.34–1.57 Å.
By those neighbours, no two Mg share an anion; the Hg polyhedra share corners with one another and form isolated groups; the B polyhedra share corners and edges with one another and form sheets. All the bonds between cations and anions together form a three-dimensional network.

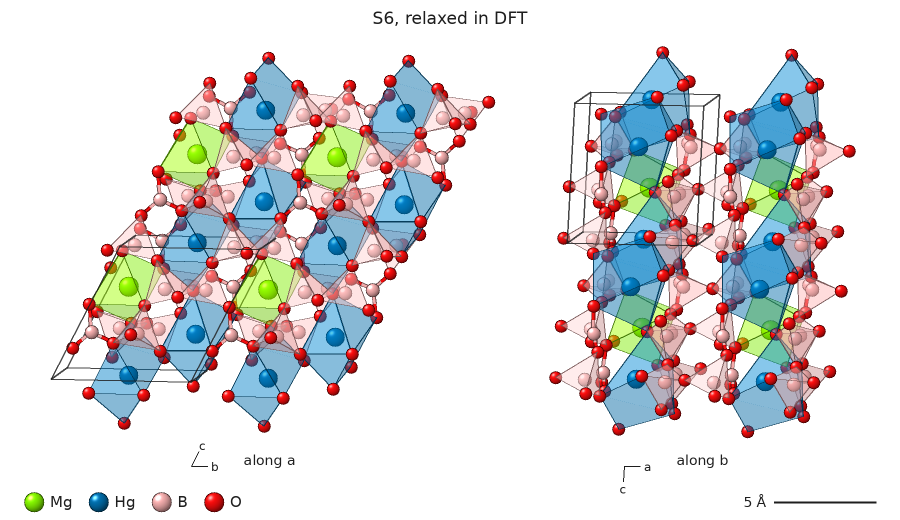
S6, relaxed in DFT, seen along a (left) and along b (right), with its conventional cell outlined. Polyhedra are drawn round Mg, Hg and B where four to nine neighbours enclose it.

Volume 8.86 Å³/atom. Energy +10.4 meV/atom above DFT's lowest, where the learned potential had +5.6 above its own lowest of these.
On the final k-mesh, 4×4×4, the largest force is 0.026 eV/Å.
The gap is 3.53 eV, and the smallest direct one 3.75 eV.
The valence top lies at k = (0.500, 0.000, 0.500) in the calculated cell's axes, and is 77% O p and 19% Hg d. Its inverse masses along x, y and z are 0.33, 0.79 and 0.44 per electron mass.
The conduction bottom lies at k = (0.000, 0.000, 0.000) in the calculated cell's axes, and is 49% Hg s, 28% O p and 15% O s. Its inverse masses along x, y and z are 1.21, 1.02 and 0.94 per electron mass.
The relaxation and the bands in r²SCAN+rVV10 took 2093 s on 16 CPU cores (AMD EPYC).
In our DFT code, on that code's own k-mesh, r²SCAN without rVV10 gives a gap of 3.62 eV and the hybrid with 32.4% exact exchange 6.65 eV. That share is 1/ε∞, with ε∞ = 3.08 from r²SCAN's linear response for F2-1, since this one's own ε∞ wasn't calculated. Adding the shift gives 6.56 eV.
The density of states per eV and atom, smeared by 0.1 eV, against the energy in eV from the valence top. An orbital's share counts only what lies in the atoms' spheres. Energies with no states are left out. Columns: total, B p, O p, Hg s, Hg d.
-8.0: 0.19 0.03 0.11 0.00 0.00
-7.8: 0.29 0.05 0.16 0.00 0.01
-7.6: 0.36 0.07 0.20 0.00 0.01
-7.4: 0.40 0.08 0.23 0.00 0.01
-7.2: 0.45 0.09 0.26 0.00 0.01
-7.0: 0.44 0.09 0.25 0.00 0.02
-6.8: 0.36 0.07 0.20 0.00 0.02
-6.6: 0.27 0.05 0.15 0.00 0.01
-6.4: 0.22 0.04 0.12 0.00 0.01
-6.2: 0.26 0.04 0.13 0.00 0.03
-6.0: 0.31 0.05 0.15 0.00 0.04
-5.8: 0.31 0.04 0.15 0.00 0.05
-5.6: 0.44 0.04 0.19 0.00 0.11
-5.4: 0.46 0.04 0.19 0.00 0.13
-5.2: 0.49 0.04 0.19 0.00 0.15
-5.0: 0.57 0.05 0.21 0.00 0.18
-4.8: 0.59 0.04 0.21 0.00 0.22
-4.6: 0.69 0.05 0.21 0.00 0.30
-4.4: 0.66 0.04 0.21 0.00 0.28
-4.2: 0.64 0.04 0.22 0.01 0.25
-4.0: 0.42 0.03 0.18 0.00 0.12
-3.8: 0.28 0.02 0.14 0.00 0.04
-3.6: 0.28 0.02 0.16 0.00 0.03
-3.4: 0.33 0.02 0.19 0.00 0.02
-3.2: 0.38 0.02 0.23 0.00 0.03
-3.0: 0.41 0.03 0.25 0.00 0.02
-2.8: 0.46 0.03 0.29 0.00 0.02
-2.6: 0.50 0.03 0.33 0.00 0.02
-2.4: 0.53 0.03 0.36 0.00 0.02
-2.2: 0.49 0.02 0.33 0.00 0.02
-2.0: 0.57 0.02 0.39 0.00 0.02
-1.8: 0.61 0.02 0.43 0.00 0.02
-1.6: 0.64 0.02 0.46 0.00 0.02
-1.4: 0.64 0.02 0.46 0.00 0.03
-1.2: 0.67 0.02 0.48 0.00 0.03
-1.0: 0.71 0.01 0.52 0.00 0.04
-0.8: 0.71 0.01 0.52 0.00 0.04
-0.6: 0.46 0.01 0.33 0.00 0.04
-0.4: 0.33 0.01 0.23 0.00 0.04
-0.2: 0.33 0.00 0.23 0.00 0.05
0.0: 0.12 0.00 0.08 0.00 0.02
3.6: 0.02 0.00 0.00 0.01 0.00
3.8: 0.07 0.00 0.02 0.03 0.00
4.0: 0.15 0.00 0.04 0.06 0.00
4.2: 0.10 0.00 0.03 0.04 0.00
4.4: 0.17 0.00 0.05 0.07 0.00
4.6: 0.04 0.00 0.01 0.02 0.00
7.2: 0.02 0.00 0.00 0.00 0.00
7.4: 0.16 0.04 0.02 0.00 0.00
7.6: 0.27 0.07 0.04 0.00 0.00
7.8: 0.33 0.09 0.06 0.00 0.00
8.0: 0.27 0.06 0.05 0.00 0.00
8.2: 0.13 0.02 0.02 0.00 0.00
8.4: 0.15 0.02 0.02 0.00 0.00
8.6: 0.11 0.01 0.01 0.00 0.00
8.8: 0.15 0.01 0.02 0.00 0.00
9.0: 0.10 0.01 0.01 0.00 0.00
9.2: 0.10 0.01 0.01 0.00 0.00
9.4: 0.13 0.02 0.01 0.00 0.00
9.6: 0.15 0.02 0.02 0.00 0.00
9.8: 0.23 0.03 0.03 0.00 0.00
10.0: 0.26 0.03 0.03 0.00 0.00
10.2: 0.27 0.04 0.03 0.00 0.00
10.4: 0.25 0.04 0.03 0.00 0.00
10.6: 0.25 0.04 0.03 0.00 0.00
10.8: 0.25 0.04 0.03 0.00 0.00
11.0: 0.26 0.04 0.03 0.00 0.00
11.2: 0.26 0.04 0.03 0.00 0.00
11.4: 0.29 0.05 0.03 0.00 0.00
11.6: 0.31 0.05 0.04 0.00 0.00
11.8: 0.36 0.07 0.04 0.00 0.00
12.0: 0.40 0.08 0.05 0.00 0.00
12.2: 0.41 0.09 0.05 0.00 0.00
12.4: 0.46 0.10 0.06 0.00 0.00
12.6: 0.45 0.10 0.06 0.00 0.00
12.8: 0.45 0.10 0.06 0.00 0.00
13.0: 0.44 0.10 0.06 0.00 0.00
13.2: 0.39 0.09 0.06 0.00 0.00
13.4: 0.42 0.09 0.06 0.00 0.00
13.6: 0.43 0.10 0.07 0.00 0.00
13.8: 0.42 0.10 0.06 0.00 0.00
14.0: 0.39 0.09 0.06 0.00 0.00

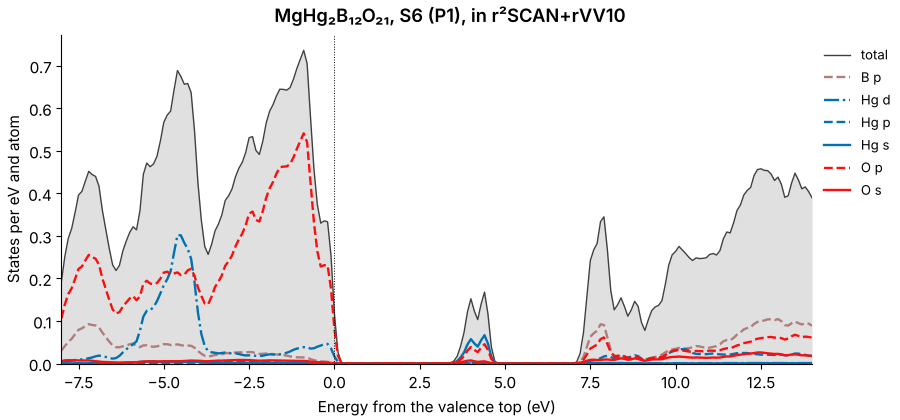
Density of states of S6, smeared by 0.1 eV. The gap on the k-mesh is 3.53 eV. The valence top has most weight on O p, and the conduction bottom on Hg s. No bands along a path were calculated for this cell of 36 atoms.

S7, an ordered state, has 36 atoms in the cell that was calculated.
Its relaxation, from the learned potential's structure, with the volume in Å³/atom, the pressure in GPa, the largest force in eV/Å and the energy in meV/atom above the last step's:
10.813 +0.86 0.279 +0.91
10.598 +1.90 0.290 +1.71
10.801 -0.03 0.046 +0.07
10.821 -0.21 0.075 +0.06
10.795 +0.03 0.061 +0.03
10.800 -0.01 0.020 0.00
Relaxed:
P1; a 5.559, b 8.087, c 9.215, α 72.1, β 82.3, γ 82.3
Mg 0.728 0.984 0.669
Hg 0.522 0.770 0.163
Hg 0.199 0.977 0.462
B 0.321 0.108 0.894
B 0.736 0.920 0.345
B 0.566 0.317 0.681
B 0.009 0.657 0.355
B 0.022 0.343 0.979
B 0.080 0.895 0.865
B 0.639 0.393 0.118
B 0.834 0.645 0.916
B 0.881 0.366 0.457
B 0.298 0.577 0.572
B 0.604 0.599 0.721
B 0.251 0.407 0.287
O 0.912 0.828 0.270
O 0.514 0.138 0.785
O 0.070 0.965 0.714
O 0.503 0.941 0.296
O 0.088 0.296 0.384
O 0.427 0.679 0.624
O 0.455 0.328 0.226
O 0.707 0.711 0.776
O 0.220 0.232 0.957
O 0.245 0.942 0.944
O 0.661 0.423 0.759
O 0.201 0.582 0.256
O 0.815 0.540 0.409
O 0.351 0.403 0.604
O 0.031 0.515 0.907
O 0.640 0.570 0.046
O 0.828 0.280 0.084
O 0.910 0.787 0.955
O 0.754 0.258 0.573
O 0.122 0.673 0.483
O 0.775 0.980 0.459
Mg has 5 O at 1.93–2.14 Å; Hg has 3 or 5 O at 2.10–2.49 Å; B has 3 or 4 O at 1.34–1.53 Å.
By those neighbours, no two Mg share an anion; the Hg polyhedra share corners with one another and form isolated groups; the B polyhedra share corners with one another and form a three-dimensional network. All the bonds between cations and anions together form a three-dimensional network.

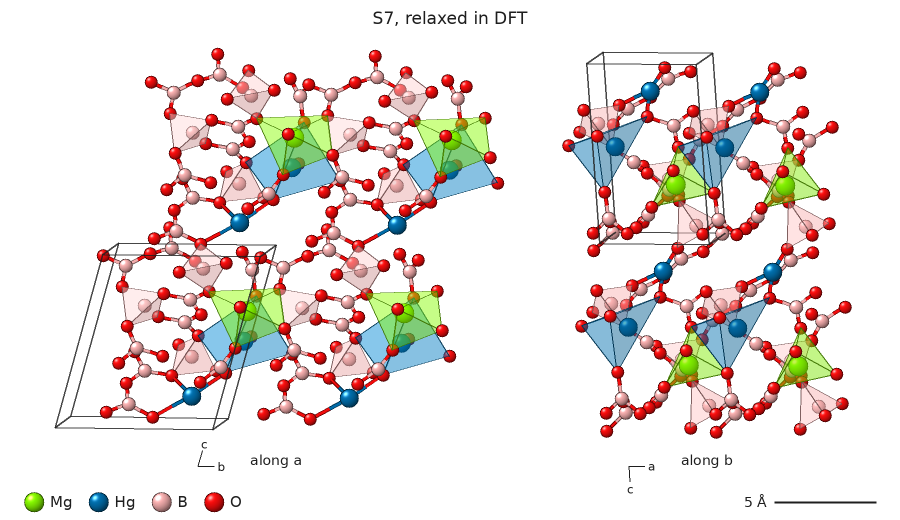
S7, relaxed in DFT, seen along a (left) and along b (right), with its conventional cell outlined. Polyhedra are drawn round Mg, Hg and B where four to nine neighbours enclose it.

Volume 10.80 Å³/atom. Energy +9.0 meV/atom above DFT's lowest, where the learned potential had +6.0 above its own lowest of these.
On the final k-mesh, 4×3×3, the largest force is 0.020 eV/Å.
The gap is 2.87 eV, and the smallest direct one 2.92 eV.
The valence top lies at k = (0.500, 0.000, 0.333) in the calculated cell's axes, and is 82% O p and 13% Hg d. Its inverse masses along x, y and z are 0.13, 0.07 and 0.17 per electron mass.
The conduction bottom lies at k = (0.000, 0.000, 0.000) in the calculated cell's axes, and is 49% Hg s, 25% O p, 16% O s and 4% Hg d. Its inverse masses along x, y and z are 1.30, 1.18 and 0.95 per electron mass.
The relaxation and the bands in r²SCAN+rVV10 took 1708 s on 16 CPU cores (AMD EPYC).
In our DFT code, on that code's own k-mesh, r²SCAN without rVV10 gives a gap of 2.92 eV and the hybrid with 32.4% exact exchange 5.87 eV. That share is 1/ε∞, with ε∞ = 3.08 from r²SCAN's linear response for F2-1, since this one's own ε∞ wasn't calculated. Adding the shift gives 5.83 eV.
The density of states per eV and atom, smeared by 0.1 eV, against the energy in eV from the valence top. An orbital's share counts only what lies in the atoms' spheres. Energies with no states are left out. Columns: total, B p, O p, Hg s, Hg d.
-8.0: 0.11 0.02 0.06 0.00 0.00
-7.8: 0.18 0.03 0.11 0.00 0.00
-7.6: 0.26 0.04 0.15 0.00 0.01
-7.4: 0.37 0.07 0.21 0.00 0.01
-7.2: 0.37 0.07 0.20 0.00 0.03
-7.0: 0.51 0.09 0.27 0.00 0.04
-6.8: 0.46 0.08 0.24 0.00 0.05
-6.6: 0.33 0.06 0.17 0.00 0.03
-6.4: 0.26 0.05 0.14 0.00 0.02
-6.2: 0.24 0.03 0.12 0.00 0.03
-6.0: 0.47 0.06 0.24 0.00 0.06
-5.8: 0.45 0.06 0.23 0.00 0.06
-5.6: 0.40 0.05 0.19 0.00 0.07
-5.4: 0.51 0.06 0.21 0.00 0.13
-5.2: 0.66 0.07 0.27 0.00 0.19
-5.0: 0.59 0.04 0.20 0.00 0.22
-4.8: 0.75 0.04 0.20 0.00 0.37
-4.6: 0.61 0.03 0.18 0.00 0.27
-4.4: 0.55 0.04 0.20 0.00 0.18
-4.2: 0.32 0.02 0.13 0.00 0.09
-4.0: 0.38 0.03 0.18 0.00 0.07
-3.8: 0.46 0.04 0.24 0.00 0.06
-3.6: 0.50 0.04 0.27 0.00 0.06
-3.4: 0.39 0.03 0.21 0.00 0.04
-3.2: 0.40 0.03 0.23 0.00 0.04
-3.0: 0.40 0.03 0.24 0.00 0.03
-2.8: 0.40 0.03 0.24 0.00 0.02
-2.6: 0.50 0.03 0.31 0.00 0.03
-2.4: 0.56 0.03 0.36 0.00 0.02
-2.2: 0.65 0.03 0.44 0.00 0.03
-2.0: 0.59 0.02 0.40 0.00 0.02
-1.8: 0.63 0.02 0.44 0.00 0.02
-1.6: 0.62 0.02 0.44 0.00 0.02
-1.4: 0.66 0.02 0.47 0.00 0.03
-1.2: 0.76 0.02 0.55 0.00 0.02
-1.0: 0.75 0.01 0.55 0.00 0.02
-0.8: 0.62 0.01 0.45 0.00 0.03
-0.6: 0.49 0.01 0.35 0.00 0.03
-0.4: 0.24 0.00 0.18 0.00 0.01
-0.2: 0.09 0.00 0.06 0.00 0.01
0.0: 0.18 0.00 0.12 0.00 0.02
0.2: 0.01 0.00 0.01 0.00 0.00
2.8: 0.01 0.00 0.00 0.00 0.00
3.0: 0.03 0.00 0.00 0.01 0.00
3.2: 0.07 0.00 0.01 0.02 0.00
3.4: 0.09 0.00 0.02 0.03 0.00
3.6: 0.05 0.00 0.01 0.02 0.00
3.8: 0.04 0.00 0.01 0.01 0.00
4.2: 0.08 0.00 0.02 0.03 0.00
4.4: 0.17 0.00 0.05 0.05 0.01
4.6: 0.03 0.00 0.01 0.01 0.00
6.2: 0.05 0.02 0.01 0.00 0.00
6.4: 0.13 0.04 0.02 0.00 0.00
6.6: 0.12 0.03 0.01 0.00 0.00
6.8: 0.18 0.03 0.02 0.00 0.00
7.0: 0.22 0.05 0.03 0.00 0.00
7.2: 0.20 0.04 0.03 0.00 0.00
7.4: 0.21 0.04 0.03 0.00 0.00
7.6: 0.29 0.06 0.05 0.00 0.00
7.8: 0.36 0.08 0.06 0.00 0.00
8.0: 0.32 0.07 0.06 0.00 0.00
8.2: 0.26 0.06 0.05 0.00 0.00
8.4: 0.35 0.09 0.06 0.00 0.00
8.6: 0.23 0.05 0.04 0.00 0.00
8.8: 0.21 0.04 0.03 0.00 0.00
9.0: 0.24 0.04 0.04 0.00 0.00
9.2: 0.26 0.05 0.04 0.00 0.00
9.4: 0.22 0.03 0.03 0.00 0.00
9.6: 0.20 0.03 0.02 0.00 0.00
9.8: 0.22 0.02 0.02 0.00 0.00
10.0: 0.18 0.02 0.02 0.00 0.00
10.2: 0.22 0.02 0.03 0.00 0.00
10.4: 0.19 0.02 0.02 0.00 0.00
10.6: 0.16 0.01 0.02 0.00 0.00
10.8: 0.18 0.02 0.02 0.00 0.00
11.0: 0.22 0.02 0.02 0.00 0.00
11.2: 0.25 0.02 0.03 0.00 0.00
11.4: 0.26 0.02 0.03 0.00 0.00
11.6: 0.23 0.02 0.02 0.00 0.00
11.8: 0.20 0.02 0.02 0.00 0.00
12.0: 0.27 0.03 0.03 0.00 0.00
12.2: 0.33 0.04 0.04 0.00 0.00
12.4: 0.39 0.05 0.04 0.00 0.00
12.6: 0.31 0.04 0.03 0.00 0.00
12.8: 0.33 0.04 0.04 0.00 0.00
13.0: 0.37 0.05 0.04 0.00 0.00
13.2: 0.37 0.06 0.04 0.00 0.00
13.4: 0.41 0.06 0.04 0.00 0.00
13.6: 0.36 0.06 0.04 0.00 0.00
13.8: 0.34 0.06 0.04 0.00 0.00
14.0: 0.38 0.06 0.04 0.00 0.00

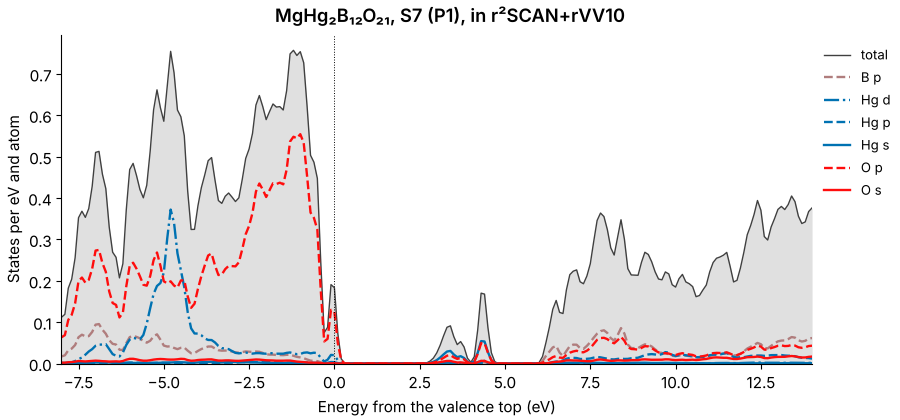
Density of states of S7, smeared by 0.1 eV. The gap on the k-mesh is 2.87 eV. The valence top has most weight on O p, and the conduction bottom on Hg s. No bands along a path were calculated for this cell of 36 atoms.

S8, an ordered state, has 36 atoms in the cell that was calculated.
Its relaxation, from the learned potential's structure, with the volume in Å³/atom, the pressure in GPa, the largest force in eV/Å and the energy in meV/atom above the last step's:
10.736 +0.87 0.260 +0.96
10.933 -0.07 0.259 +1.53
10.715 +0.07 0.076 +0.11
10.740 -0.21 0.114 +0.14
10.729 -0.03 0.033 0.00
Relaxed:
P1; a 5.660, b 8.171, c 8.987, α 70.8, β 82.2, γ 81.2
Mg 0.725 0.986 0.661
Hg 0.536 0.762 0.153
Hg 0.191 0.990 0.438
B 0.315 0.083 0.872
B 0.730 0.928 0.329
B 0.562 0.322 0.677
B 0.013 0.668 0.350
B 0.991 0.307 0.965
B 0.114 0.866 0.846
B 0.637 0.385 0.116
B 0.868 0.620 0.910
B 0.880 0.376 0.453
B 0.299 0.588 0.570
B 0.612 0.597 0.719
B 0.245 0.415 0.280
O 0.911 0.837 0.256
O 0.515 0.142 0.782
O 0.062 0.963 0.699
O 0.501 0.942 0.279
O 0.079 0.306 0.373
O 0.428 0.683 0.626
O 0.442 0.333 0.218
O 0.732 0.700 0.769
O 0.133 0.170 0.935
O 0.309 0.904 0.907
O 0.658 0.420 0.759
O 0.205 0.589 0.254
O 0.826 0.551 0.413
O 0.352 0.415 0.597
O 0.038 0.474 0.899
O 0.674 0.558 0.049
O 0.801 0.260 0.080
O 0.976 0.746 0.947
O 0.747 0.266 0.564
O 0.125 0.689 0.479
O 0.764 0.993 0.442
Mg has 5 O at 1.93–2.21 Å; Hg has 3 or 5 O at 2.10–2.46 Å (uncounted ones from 2.55); B has 3 or 4 O at 1.33–1.55 Å.
By those neighbours, no two Mg share an anion; the Hg polyhedra share corners with one another and form isolated groups; the B polyhedra share corners with one another and form a three-dimensional network. All the bonds between cations and anions together form a three-dimensional network.

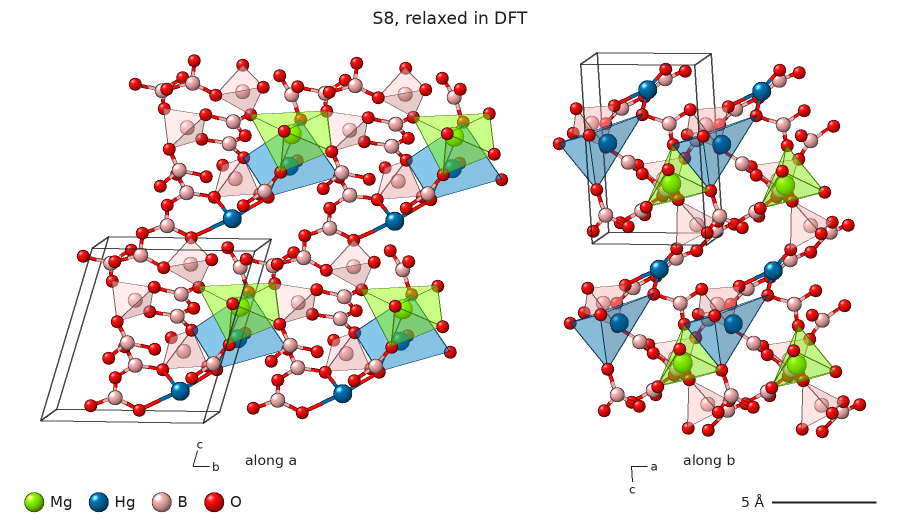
S8, relaxed in DFT, seen along a (left) and along b (right), with its conventional cell outlined. Polyhedra are drawn round Mg, Hg and B where four to nine neighbours enclose it.

Volume 10.73 Å³/atom. Energy +8.9 meV/atom above DFT's lowest, where the learned potential had +6.4 above its own lowest of these.
On the final k-mesh, 4×3×3, the largest force is 0.033 eV/Å.
The gap is 2.82 eV, and the smallest direct one 2.83 eV.
The valence top lies at k = (0.000, 0.000, 0.333) in the calculated cell's axes, and is 80% O p, 15% Hg d and 3% Hg s. Its inverse masses along x, y and z are 0.01, 0.28 and 0.02 per electron mass.
The conduction bottom lies at k = (0.000, 0.000, 0.000) in the calculated cell's axes, and is 48% Hg s, 26% O p, 16% O s and 5% Hg d. Its inverse masses along x, y and z are 1.33, 1.22 and 0.79 per electron mass.
The relaxation and the bands in r²SCAN+rVV10 took 1603 s on 16 CPU cores (AMD EPYC).
In our DFT code, on that code's own k-mesh, r²SCAN without rVV10 gives a gap of 2.87 eV and the hybrid with 32.4% exact exchange 5.80 eV. That share is 1/ε∞, with ε∞ = 3.08 from r²SCAN's linear response for F2-1, since this one's own ε∞ wasn't calculated. Adding the shift gives 5.76 eV.
The density of states per eV and atom, smeared by 0.1 eV, against the energy in eV from the valence top. An orbital's share counts only what lies in the atoms' spheres. Energies with no states are left out. Columns: total, B p, O p, Hg s, Hg d.
-8.0: 0.13 0.02 0.07 0.00 0.00
-7.8: 0.18 0.03 0.10 0.00 0.00
-7.6: 0.29 0.05 0.16 0.00 0.01
-7.4: 0.42 0.07 0.23 0.00 0.03
-7.2: 0.39 0.07 0.21 0.00 0.03
-7.0: 0.52 0.10 0.28 0.00 0.04
-6.8: 0.40 0.07 0.21 0.00 0.04
-6.6: 0.31 0.05 0.16 0.00 0.03
-6.4: 0.25 0.04 0.14 0.00 0.02
-6.2: 0.35 0.05 0.17 0.00 0.04
-6.0: 0.44 0.06 0.23 0.00 0.05
-5.8: 0.43 0.06 0.21 0.00 0.07
-5.6: 0.45 0.06 0.21 0.00 0.08
-5.4: 0.49 0.05 0.19 0.00 0.14
-5.2: 0.60 0.06 0.23 0.00 0.19
-5.0: 0.66 0.05 0.21 0.00 0.27
-4.8: 0.75 0.04 0.20 0.00 0.37
-4.6: 0.54 0.03 0.16 0.00 0.23
-4.4: 0.52 0.04 0.19 0.00 0.17
-4.2: 0.35 0.03 0.15 0.00 0.09
-4.0: 0.40 0.03 0.19 0.00 0.07
-3.8: 0.50 0.04 0.26 0.00 0.06
-3.6: 0.50 0.04 0.27 0.00 0.05
-3.4: 0.40 0.03 0.22 0.00 0.04
-3.2: 0.39 0.03 0.22 0.00 0.03
-3.0: 0.45 0.03 0.27 0.00 0.03
-2.8: 0.40 0.03 0.25 0.00 0.02
-2.6: 0.46 0.03 0.30 0.00 0.02
-2.4: 0.52 0.03 0.34 0.00 0.02
-2.2: 0.61 0.03 0.41 0.00 0.02
-2.0: 0.63 0.02 0.43 0.00 0.03
-1.8: 0.59 0.02 0.41 0.00 0.02
-1.6: 0.73 0.02 0.52 0.00 0.02
-1.4: 0.73 0.02 0.52 0.00 0.02
-1.2: 0.71 0.02 0.52 0.00 0.02
-1.0: 0.66 0.01 0.48 0.00 0.02
-0.8: 0.58 0.01 0.42 0.00 0.02
-0.6: 0.54 0.01 0.39 0.00 0.03
-0.4: 0.17 0.00 0.12 0.00 0.01
-0.2: 0.07 0.00 0.05 0.00 0.01
0.0: 0.20 0.00 0.14 0.00 0.02
0.2: 0.01 0.00 0.01 0.00 0.00
2.8: 0.01 0.00 0.00 0.00 0.00
3.0: 0.04 0.00 0.01 0.01 0.00
3.2: 0.08 0.00 0.02 0.03 0.00
3.4: 0.08 0.00 0.02 0.03 0.00
3.6: 0.05 0.00 0.01 0.02 0.00
3.8: 0.03 0.00 0.01 0.01 0.00
4.0: 0.01 0.00 0.00 0.00 0.00
4.2: 0.13 0.00 0.04 0.04 0.01
4.4: 0.13 0.00 0.04 0.04 0.01
4.6: 0.01 0.00 0.00 0.00 0.00
6.2: 0.06 0.02 0.01 0.00 0.00
6.4: 0.15 0.05 0.02 0.00 0.00
6.6: 0.16 0.03 0.02 0.00 0.00
6.8: 0.20 0.03 0.02 0.00 0.00
7.0: 0.21 0.04 0.03 0.00 0.00
7.2: 0.23 0.05 0.03 0.00 0.00
7.4: 0.18 0.04 0.03 0.00 0.00
7.6: 0.26 0.06 0.04 0.00 0.00
7.8: 0.26 0.05 0.04 0.00 0.00
8.0: 0.31 0.07 0.06 0.00 0.00
8.2: 0.21 0.04 0.04 0.00 0.00
8.4: 0.33 0.08 0.06 0.00 0.00
8.6: 0.26 0.05 0.05 0.00 0.00
8.8: 0.26 0.05 0.05 0.00 0.00
9.0: 0.26 0.05 0.04 0.00 0.00
9.2: 0.26 0.05 0.04 0.00 0.00
9.4: 0.25 0.04 0.04 0.00 0.00
9.6: 0.22 0.03 0.03 0.00 0.00
9.8: 0.19 0.02 0.02 0.00 0.00
10.0: 0.22 0.02 0.03 0.00 0.00
10.2: 0.19 0.02 0.02 0.00 0.00
10.4: 0.17 0.02 0.02 0.00 0.00
10.6: 0.20 0.02 0.02 0.00 0.00
10.8: 0.18 0.01 0.02 0.00 0.00
11.0: 0.25 0.02 0.03 0.00 0.00
11.2: 0.29 0.03 0.03 0.00 0.00
11.4: 0.26 0.03 0.03 0.00 0.00
11.6: 0.24 0.02 0.03 0.00 0.00
11.8: 0.28 0.03 0.03 0.00 0.00
12.0: 0.30 0.04 0.03 0.00 0.00
12.2: 0.30 0.04 0.03 0.00 0.00
12.4: 0.35 0.05 0.04 0.00 0.00
12.6: 0.29 0.04 0.03 0.00 0.00
12.8: 0.35 0.05 0.04 0.00 0.00
13.0: 0.36 0.05 0.04 0.00 0.00
13.2: 0.29 0.04 0.03 0.00 0.00
13.4: 0.37 0.06 0.04 0.00 0.00
13.6: 0.33 0.05 0.04 0.00 0.00
13.8: 0.39 0.07 0.04 0.00 0.00
14.0: 0.40 0.07 0.05 0.00 0.00

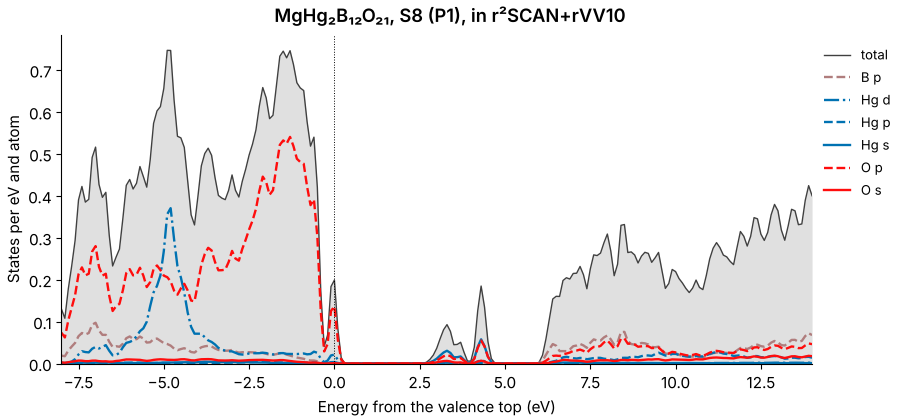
Density of states of S8, smeared by 0.1 eV. The gap on the k-mesh is 2.82 eV. The valence top has most weight on O p, and the conduction bottom on Hg s. No bands along a path were calculated for this cell of 36 atoms.

S9, an ordered state, has 36 atoms in the cell that was calculated.
Its relaxation, from the learned potential's structure, with the volume in Å³/atom, the pressure in GPa, the largest force in eV/Å and the energy in meV/atom above the last step's:
10.973 +0.81 0.299 +1.30
10.783 +1.38 0.304 +1.23
10.809 +0.12 0.073 +0.13
10.801 -0.05 0.042 +0.02
10.776 -0.06 0.034 0.00
Relaxed:
P1; a 5.841, b 8.132, c 8.904, α 69.8, β 80.2, γ 79.8
Mg 0.718 0.988 0.664
Hg 0.550 0.759 0.155
Hg 0.248 0.000 0.457
B 0.302 0.076 0.870
B 0.712 0.936 0.330
B 0.553 0.324 0.688
B 0.019 0.681 0.366
B 0.978 0.295 0.970
B 0.112 0.861 0.838
B 0.633 0.381 0.126
B 0.870 0.613 0.911
B 0.882 0.386 0.468
B 0.295 0.597 0.583
B 0.603 0.595 0.732
B 0.240 0.425 0.288
O 0.912 0.849 0.270
O 0.504 0.141 0.792
O 0.045 0.964 0.692
O 0.505 0.951 0.259
O 0.075 0.316 0.382
O 0.416 0.685 0.648
O 0.433 0.338 0.225
O 0.730 0.697 0.774
O 0.109 0.153 0.937
O 0.305 0.899 0.888
O 0.641 0.416 0.775
O 0.205 0.600 0.264
O 0.840 0.561 0.442
O 0.352 0.422 0.605
O 0.028 0.461 0.898
O 0.681 0.554 0.060
O 0.793 0.252 0.092
O 0.984 0.736 0.943
O 0.741 0.272 0.572
O 0.134 0.706 0.489
O 0.682 0.996 0.454
Mg has 5 O at 1.89–2.22 Å; Hg has 2 or 5 O at 2.03–2.52 Å (uncounted ones from 2.47); B has 3 or 4 O at 1.33–1.57 Å.
By those neighbours, no two Mg share an anion; the Hg polyhedra share corners with one another and form isolated groups; the B polyhedra share corners with one another and form a three-dimensional network. All the bonds between cations and anions together form a three-dimensional network.

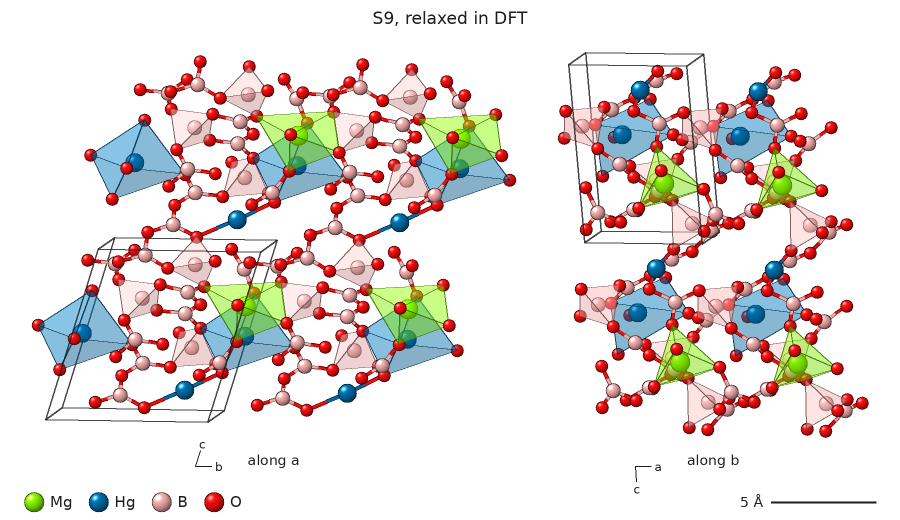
S9, relaxed in DFT, seen along a (left) and along b (right), with its conventional cell outlined. Polyhedra are drawn round Mg, Hg and B where four to nine neighbours enclose it.

Volume 10.78 Å³/atom. Energy +9.3 meV/atom above DFT's lowest, where the learned potential had +7.0 above its own lowest of these.
On the final k-mesh, 4×3×3, the largest force is 0.035 eV/Å.
The gap is 2.82 eV, and the smallest direct one 2.90 eV.
The valence top lies at k = (0.500, -0.333, 0.333) in the calculated cell's axes, and is 81% O p and 13% Hg d. Its inverse masses along x, y and z are 0.35, 0.01 and 0.04 per electron mass.
The conduction bottom lies at k = (0.000, 0.000, 0.000) in the calculated cell's axes, and is 44% Hg s, 28% O p, 15% O s and 7% Hg d. Its inverse masses along x, y and z are 1.06, 1.13 and 0.76 per electron mass.
The relaxation and the bands in r²SCAN+rVV10 took 1337 s on 16 CPU cores (Intel(R) Xeon(R) Processor).
In our DFT code, on that code's own k-mesh, r²SCAN without rVV10 gives a gap of 2.90 eV and the hybrid with 32.4% exact exchange 5.82 eV. That share is 1/ε∞, with ε∞ = 3.08 from r²SCAN's linear response for F2-1, since this one's own ε∞ wasn't calculated. Adding the shift gives 5.74 eV.
The density of states per eV and atom, smeared by 0.1 eV, against the energy in eV from the valence top. An orbital's share counts only what lies in the atoms' spheres. Energies with no states are left out. Columns: total, B p, O p, Hg d.
-8.0: 0.31 0.04 0.16 0.04
-7.8: 0.26 0.04 0.14 0.02
-7.6: 0.38 0.07 0.21 0.02
-7.4: 0.36 0.07 0.20 0.02
-7.2: 0.44 0.09 0.25 0.02
-7.0: 0.32 0.06 0.18 0.02
-6.8: 0.35 0.06 0.19 0.04
-6.6: 0.30 0.06 0.17 0.03
-6.4: 0.39 0.06 0.20 0.04
-6.2: 0.40 0.05 0.20 0.05
-6.0: 0.44 0.05 0.20 0.08
-5.8: 0.52 0.06 0.22 0.13
-5.6: 0.54 0.06 0.21 0.15
-5.4: 0.57 0.05 0.19 0.22
-5.2: 0.72 0.05 0.20 0.34
-5.0: 0.61 0.04 0.18 0.27
-4.8: 0.53 0.04 0.18 0.19
-4.6: 0.43 0.03 0.17 0.13
-4.4: 0.43 0.03 0.18 0.11
-4.2: 0.40 0.03 0.20 0.07
-4.0: 0.47 0.04 0.25 0.05
-3.8: 0.48 0.04 0.27 0.04
-3.6: 0.46 0.04 0.26 0.04
-3.4: 0.40 0.03 0.23 0.03
-3.2: 0.41 0.03 0.25 0.02
-3.0: 0.40 0.03 0.25 0.02
-2.8: 0.45 0.03 0.29 0.02
-2.6: 0.52 0.03 0.34 0.02
-2.4: 0.55 0.02 0.37 0.02
-2.2: 0.65 0.02 0.45 0.02
-2.0: 0.67 0.02 0.47 0.02
-1.8: 0.69 0.02 0.49 0.02
-1.6: 0.70 0.02 0.50 0.02
-1.4: 0.68 0.02 0.49 0.02
-1.2: 0.65 0.01 0.48 0.02
-1.0: 0.65 0.01 0.48 0.02
-0.8: 0.58 0.01 0.42 0.03
-0.6: 0.16 0.00 0.12 0.01
-0.2: 0.10 0.00 0.07 0.01
0.0: 0.17 0.00 0.11 0.02
0.2: 0.01 0.00 0.01 0.00
2.8: 0.01 0.00 0.00 0.00
3.0: 0.05 0.00 0.01 0.00
3.2: 0.11 0.00 0.03 0.00
3.4: 0.08 0.00 0.02 0.00
3.6: 0.03 0.00 0.01 0.00
4.0: 0.01 0.00 0.00 0.00
4.2: 0.18 0.00 0.05 0.01
4.4: 0.08 0.00 0.02 0.01
6.0: 0.06 0.01 0.01 0.00
6.2: 0.20 0.05 0.02 0.00
6.4: 0.19 0.04 0.02 0.00
6.6: 0.14 0.02 0.02 0.00
6.8: 0.21 0.03 0.03 0.00
7.0: 0.21 0.04 0.03 0.00
7.2: 0.20 0.04 0.03 0.00
7.4: 0.28 0.06 0.04 0.00
7.6: 0.23 0.05 0.04 0.00
7.8: 0.28 0.06 0.05 0.00
8.0: 0.25 0.05 0.04 0.00
8.2: 0.28 0.06 0.05 0.00
8.4: 0.30 0.06 0.05 0.00
8.6: 0.28 0.05 0.05 0.00
8.8: 0.28 0.06 0.05 0.00
9.0: 0.26 0.05 0.04 0.00
9.2: 0.26 0.05 0.04 0.00
9.4: 0.16 0.02 0.02 0.00
9.6: 0.18 0.02 0.02 0.00
9.8: 0.19 0.02 0.02 0.00
10.0: 0.19 0.02 0.02 0.00
10.2: 0.22 0.02 0.02 0.00
10.4: 0.20 0.02 0.02 0.00
10.6: 0.21 0.02 0.02 0.00
10.8: 0.26 0.02 0.03 0.00
11.0: 0.26 0.03 0.03 0.00
11.2: 0.27 0.03 0.03 0.00
11.4: 0.27 0.03 0.03 0.00
11.6: 0.27 0.03 0.03 0.00
11.8: 0.30 0.04 0.03 0.00
12.0: 0.30 0.04 0.03 0.00
12.2: 0.31 0.04 0.03 0.00
12.4: 0.33 0.05 0.04 0.00
12.6: 0.35 0.05 0.04 0.00
12.8: 0.36 0.05 0.04 0.00
13.0: 0.31 0.04 0.04 0.00
13.2: 0.34 0.05 0.04 0.00
13.4: 0.37 0.06 0.04 0.00
13.6: 0.37 0.06 0.04 0.00

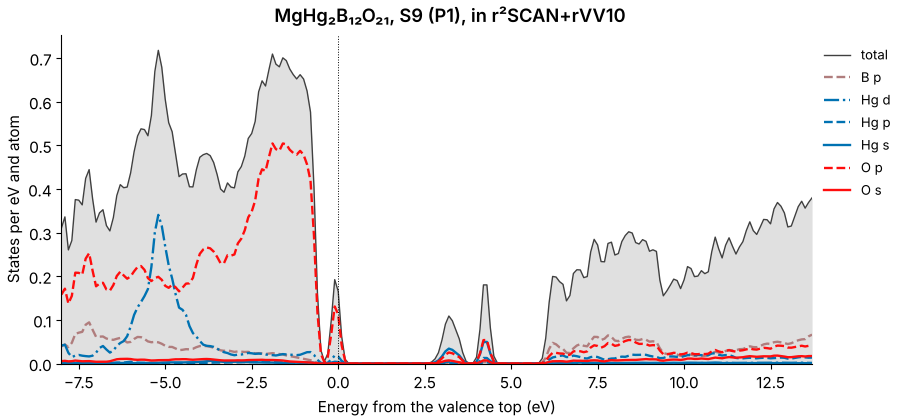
Density of states of S9, smeared by 0.1 eV. The gap on the k-mesh is 2.82 eV. The valence top has most weight on O p, and the conduction bottom on Hg s. No bands along a path were calculated for this cell of 36 atoms.
